# The electronic structure of Ca3Sc2P4O16, state by state

The nominal charges in Ca3Sc2P4O16 are Ca +2, Sc +3, P +5 and O -2. A search with a learned interatomic potential found its low states, of which a few were chosen to stand for the rest. The states were relaxed in DFT (VASP 6.6.1, r²SCAN+rVV10, PAW, a cutoff of 600 eV, no spin-orbit coupling and no U), keeping their symmetry. They were picked by the potential's energies, as the lowest states of the close polymorphs and of some unlike ones, with samples of the orderings, so some low states are left out. The relaxations used a coarser k-mesh than the final energies and bands. A structure is given by its space group, its conventional cell in Å and degrees, and one atom of each site, with its Wyckoff position and fractional coordinates. Wave vectors and meshes refer to the primitive cell that was calculated, which isn't always the one printed. An atom's neighbours are those within 1.2 times the distance of its nearest, with each distance scaled by the two atoms' covalent radii, and any within the sum of those radii.

F1-1, one ordering of polymorph F1, has 50 atoms in the cell that was calculated.
Its relaxation, from the learned potential's structure, with the volume in Å³/atom, the pressure in GPa, the largest force in eV/Å and the energy in meV/atom above the last step's:
12.695 +0.56 0.273 +0.55
12.443 +2.04 0.278 +1.14
12.637 -0.15 0.032 +0.01
12.620 -0.02 0.034 0.00
Relaxed:
P1; a 4.920, b 8.593, c 14.989, α 85.8, β 89.6, γ 86.9
Ca 0.469 0.760 0.511
Ca 0.952 0.969 0.386
Ca 0.507 0.538 0.137
Ca 0.943 0.219 0.996
Ca 0.511 0.495 0.878
Ca 0.007 0.037 0.636
Sc 0.393 0.373 0.333
Sc 0.988 0.908 0.135
Sc 0.999 0.890 0.857
Sc 0.536 0.415 0.643
P 0.015 0.553 0.497
P 0.487 0.118 0.506
P 0.521 0.776 0.277
P 0.996 0.264 0.223
P 0.479 0.047 0.985
P 0.960 0.604 0.007
P 0.059 0.273 0.777
P 0.521 0.772 0.732
O 0.578 0.214 0.422
O 0.131 0.460 0.421
O 0.412 0.853 0.359
O 0.155 0.414 0.207
O 0.410 0.224 0.973
O 0.883 0.704 0.086
O 0.117 0.190 0.311
O 0.558 0.596 0.293
O 0.648 0.013 0.070
O 0.710 0.986 0.523
O 0.798 0.850 0.254
O 0.049 0.150 0.149
O 0.340 0.803 0.192
O 0.690 0.308 0.230
O 0.732 0.502 0.527
O 0.795 0.458 0.024
O 0.864 0.683 0.917
O 0.663 0.003 0.908
O 0.906 0.339 0.855
O 0.352 0.844 0.653
O 0.979 0.727 0.468
O 0.893 0.290 0.689
O 0.626 0.604 0.716
O 0.126 0.095 0.793
O 0.216 0.539 0.576
O 0.265 0.564 0.005
O 0.326 0.356 0.763
O 0.453 0.209 0.590
O 0.773 0.870 0.743
O 0.349 0.761 0.818
O 0.204 0.962 0.991
O 0.221 0.039 0.495
Ca has 6 to 8 O at 2.21–2.76 Å (uncounted ones from 2.78); Sc has 6 O at 2.00–2.42 Å; P has 4 O at 1.52–1.57 Å.
By those neighbours, the Ca polyhedra share corners, edges and faces with one another and form chains; the Sc polyhedra share corners with one another and form isolated groups; no two P share an anion. All the bonds between cations and anions together form a three-dimensional network.

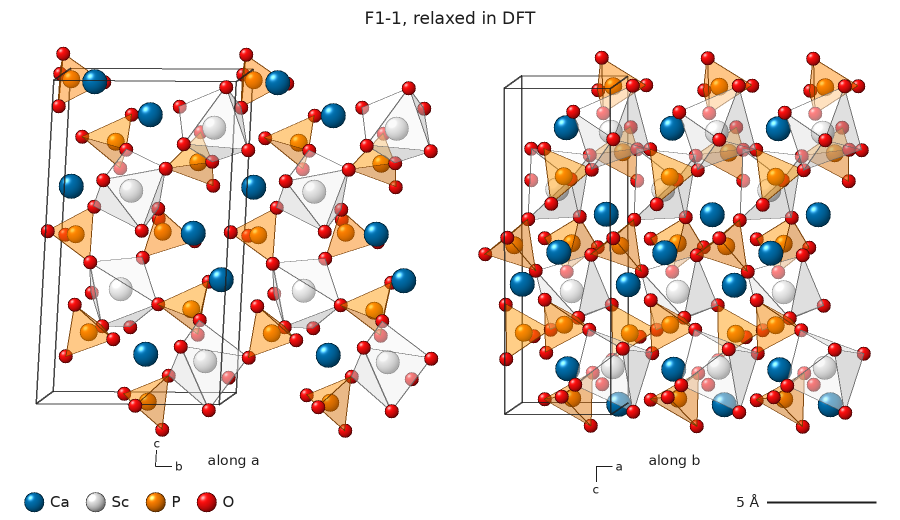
F1-1, relaxed in DFT, seen along a (left) and along b (right), with its conventional cell outlined. Polyhedra are drawn round Sc and P, and the bonds of Ca are left out.

Volume 12.62 Å³/atom. Energy 0.0 meV/atom above DFT's lowest, where the learned potential had 0.0 above its own lowest of these.
On the final k-mesh, 5×3×2, the largest force is 0.036 eV/Å.
The gap is 5.02 eV, and direct to within 0.005 eV.
The valence top lies at k = (0.400, 0.000, 0.000) in the calculated cell's axes, and is 98% O p. Its inverse masses along x, y and z are 0.07, 0.12 and 0.01 per electron mass.
The conduction bottom lies at k = (0.400, 0.333, 0.500) in the calculated cell's axes, and is 90% Sc d and 6% O p. Its inverse masses along x, y and z are 0.12, 0.02 and -0.01 per electron mass.
The relaxation and the bands in r²SCAN+rVV10 took 2029 s on 16 CPU cores (AMD EPYC).
In our DFT code, on that code's own k-mesh, r²SCAN without rVV10 gives a gap of 5.02 eV and the hybrid with 34.3% exact exchange 8.67 eV. That share is 1/ε∞, with ε∞ = 2.91 from r²SCAN's linear response for this state. Adding the shift gives 8.67 eV.
The bands nearest the valence top, in eV from it:
Γ: -0.40 -0.36 -0.34 -0.23 -0.12 -0.08 -0.05 -0.01 5.08 5.24 5.33 5.39 5.44 5.53 5.58 5.67
X: -0.45 -0.42 -0.41 -0.33 -0.32 -0.19 -0.03 0.01 5.01 5.15 5.30 5.38 5.45 5.50 5.55 5.60
Y: -0.38 -0.37 -0.35 -0.22 -0.10 -0.09 -0.05 0.00 5.08 5.24 5.34 5.39 5.44 5.53 5.58 5.66
Z: -0.37 -0.31 -0.26 -0.22 -0.20 -0.17 -0.06 0.00 5.06 5.24 5.38 5.38 5.41 5.53 5.58 5.68
R: -0.46 -0.41 -0.41 -0.39 -0.24 -0.15 -0.04 -0.03 5.01 5.16 5.29 5.38 5.45 5.50 5.55 5.60
T: -0.38 -0.37 -0.26 -0.23 -0.18 -0.16 -0.06 0.00 5.06 5.24 5.38 5.39 5.41 5.53 5.58 5.68
U: -0.44 -0.42 -0.40 -0.38 -0.24 -0.16 -0.05 -0.02 5.01 5.16 5.29 5.38 5.45 5.50 5.56 5.60
V: -0.43 -0.42 -0.41 -0.34 -0.33 -0.19 -0.03 0.00 5.01 5.15 5.30 5.38 5.46 5.50 5.55 5.60
0.2 of the way from Γ to X: -0.43 -0.37 -0.36 -0.26 -0.13 -0.09 -0.05 -0.01 5.08 5.23 5.33 5.38 5.44 5.54 5.57 5.66
0.4 of the way from Γ to X: -0.47 -0.40 -0.37 -0.31 -0.16 -0.14 -0.04 -0.02 5.07 5.20 5.33 5.37 5.44 5.53 5.55 5.65
0.6 of the way from Γ to X: -0.47 -0.42 -0.38 -0.34 -0.22 -0.18 -0.03 -0.01 5.05 5.17 5.33 5.37 5.44 5.51 5.56 5.63
0.8 of the way from Γ to X: -0.45 -0.43 -0.40 -0.33 -0.29 -0.19 -0.03 0.00 5.03 5.16 5.31 5.38 5.45 5.50 5.55 5.61
0.2 of the way from Y to Γ: -0.38 -0.37 -0.35 -0.22 -0.11 -0.09 -0.05 0.00 5.08 5.24 5.34 5.39 5.44 5.53 5.58 5.66
0.4 of the way from Y to Γ: -0.39 -0.37 -0.34 -0.23 -0.11 -0.09 -0.05 0.00 5.08 5.24 5.34 5.39 5.44 5.53 5.58 5.66
0.6 of the way from Y to Γ: -0.40 -0.36 -0.34 -0.23 -0.11 -0.08 -0.05 0.00 5.08 5.24 5.33 5.39 5.44 5.53 5.58 5.66
0.8 of the way from Y to Γ: -0.40 -0.36 -0.34 -0.23 -0.11 -0.08 -0.05 -0.01 5.08 5.24 5.33 5.39 5.44 5.53 5.58 5.67
0.2 of the way from Γ to Z: -0.40 -0.36 -0.33 -0.23 -0.12 -0.08 -0.05 -0.01 5.08 5.24 5.34 5.39 5.44 5.53 5.58 5.67
0.4 of the way from Γ to Z: -0.38 -0.36 -0.33 -0.23 -0.13 -0.10 -0.05 -0.01 5.08 5.24 5.35 5.39 5.43 5.53 5.58 5.67
0.6 of the way from Γ to Z: -0.37 -0.34 -0.32 -0.22 -0.15 -0.13 -0.05 -0.01 5.07 5.24 5.36 5.39 5.42 5.53 5.58 5.68
0.8 of the way from Γ to Z: -0.37 -0.32 -0.29 -0.20 -0.18 -0.16 -0.06 0.00 5.07 5.24 5.37 5.39 5.41 5.53 5.58 5.68
0.2 of the way from R to Γ: -0.45 -0.42 -0.41 -0.38 -0.28 -0.15 -0.04 -0.03 5.02 5.16 5.30 5.38 5.44 5.50 5.56 5.61
0.4 of the way from R to Γ: -0.45 -0.41 -0.39 -0.36 -0.30 -0.16 -0.04 -0.02 5.05 5.17 5.32 5.38 5.43 5.51 5.57 5.63
0.6 of the way from R to Γ: -0.45 -0.39 -0.35 -0.34 -0.21 -0.14 -0.06 -0.01 5.06 5.20 5.33 5.38 5.43 5.53 5.56 5.65
0.8 of the way from R to Γ: -0.42 -0.37 -0.34 -0.26 -0.13 -0.10 -0.05 -0.01 5.08 5.23 5.34 5.38 5.44 5.54 5.56 5.66
0.2 of the way from Γ to T: -0.40 -0.36 -0.34 -0.23 -0.12 -0.09 -0.05 -0.01 5.08 5.24 5.34 5.39 5.44 5.53 5.58 5.67
0.4 of the way from Γ to T: -0.39 -0.35 -0.33 -0.22 -0.12 -0.11 -0.05 -0.01 5.08 5.24 5.35 5.39 5.43 5.53 5.58 5.67
0.6 of the way from Γ to T: -0.38 -0.35 -0.33 -0.20 -0.14 -0.14 -0.05 -0.01 5.07 5.24 5.36 5.39 5.42 5.53 5.58 5.68
0.8 of the way from Γ to T: -0.38 -0.36 -0.29 -0.20 -0.17 -0.16 -0.06 0.00 5.07 5.24 5.37 5.39 5.41 5.53 5.58 5.68
0.2 of the way from U to Γ: -0.45 -0.42 -0.41 -0.37 -0.27 -0.17 -0.04 -0.02 5.02 5.16 5.30 5.38 5.44 5.50 5.56 5.61
0.4 of the way from U to Γ: -0.45 -0.40 -0.40 -0.36 -0.29 -0.17 -0.04 -0.02 5.05 5.17 5.32 5.37 5.43 5.51 5.57 5.62
0.6 of the way from U to Γ: -0.44 -0.39 -0.36 -0.33 -0.20 -0.14 -0.05 -0.02 5.06 5.20 5.33 5.37 5.43 5.53 5.56 5.64
0.8 of the way from U to Γ: -0.42 -0.38 -0.34 -0.26 -0.13 -0.10 -0.05 -0.01 5.08 5.23 5.34 5.38 5.44 5.54 5.57 5.66
0.2 of the way from Γ to V: -0.42 -0.37 -0.35 -0.26 -0.12 -0.09 -0.05 -0.01 5.08 5.23 5.33 5.38 5.44 5.54 5.56 5.66
0.4 of the way from Γ to V: -0.47 -0.39 -0.37 -0.32 -0.16 -0.14 -0.05 -0.01 5.07 5.20 5.34 5.37 5.44 5.53 5.55 5.64
0.6 of the way from Γ to V: -0.47 -0.41 -0.38 -0.35 -0.22 -0.17 -0.03 -0.01 5.05 5.17 5.33 5.37 5.44 5.51 5.56 5.62
0.8 of the way from Γ to V: -0.45 -0.42 -0.40 -0.34 -0.29 -0.19 -0.03 0.00 5.03 5.16 5.31 5.38 5.45 5.50 5.55 5.61
The density of states per eV and atom, smeared by 0.1 eV, against the energy in eV from the valence top. An orbital's share counts only what lies in the atoms' spheres. Energies with no states are left out. Columns: total, O s, O p, P s, P p, Ca d, Sc d.
-8.0: 0.01 0.00 0.01 0.00 0.00 0.00 0.00
-7.8: 0.15 0.02 0.06 0.02 0.00 0.00 0.00
-7.6: 0.40 0.07 0.17 0.06 0.00 0.00 0.00
-7.4: 0.56 0.10 0.23 0.08 0.00 0.00 0.01
-7.2: 0.39 0.07 0.16 0.06 0.00 0.00 0.00
-7.0: 0.09 0.02 0.04 0.01 0.00 0.00 0.00
-5.8: 0.09 0.00 0.05 0.00 0.01 0.00 0.00
-5.6: 0.44 0.02 0.24 0.00 0.04 0.00 0.01
-5.4: 0.76 0.03 0.41 0.00 0.07 0.00 0.01
-5.2: 0.93 0.04 0.51 0.00 0.08 0.01 0.01
-5.0: 0.90 0.04 0.50 0.00 0.08 0.00 0.01
-4.8: 0.74 0.04 0.42 0.00 0.07 0.00 0.01
-4.6: 0.59 0.03 0.33 0.00 0.05 0.00 0.00
-4.4: 0.30 0.02 0.17 0.00 0.03 0.00 0.00
-4.2: 0.04 0.00 0.02 0.00 0.00 0.00 0.00
-3.6: 0.02 0.00 0.01 0.00 0.00 0.00 0.00
-3.4: 0.28 0.00 0.17 0.00 0.00 0.00 0.01
-3.2: 0.70 0.00 0.43 0.00 0.00 0.00 0.01
-3.0: 0.83 0.00 0.51 0.00 0.00 0.01 0.01
-2.8: 0.93 0.00 0.59 0.00 0.00 0.01 0.01
-2.6: 0.89 0.00 0.57 0.00 0.00 0.01 0.01
-2.4: 0.88 0.00 0.57 0.00 0.00 0.01 0.01
-2.2: 0.84 0.00 0.56 0.00 0.00 0.01 0.01
-2.0: 0.81 0.00 0.56 0.00 0.00 0.01 0.01
-1.8: 0.90 0.00 0.63 0.00 0.00 0.01 0.01
-1.6: 0.70 0.00 0.50 0.00 0.00 0.00 0.00
-1.4: 0.23 0.00 0.16 0.00 0.00 0.00 0.00
-1.2: 0.37 0.00 0.26 0.00 0.00 0.01 0.01
-1.0: 0.70 0.00 0.51 0.00 0.00 0.01 0.01
-0.8: 0.89 0.00 0.65 0.00 0.00 0.01 0.01
-0.6: 1.00 0.00 0.75 0.00 0.00 0.01 0.01
-0.4: 0.91 0.00 0.69 0.00 0.00 0.01 0.01
-0.2: 0.51 0.00 0.39 0.00 0.00 0.00 0.00
0.0: 0.38 0.00 0.30 0.00 0.00 0.00 0.00
0.2: 0.03 0.00 0.02 0.00 0.00 0.00 0.00
4.8: 0.01 0.00 0.00 0.00 0.00 0.00 0.01
5.0: 0.17 0.00 0.01 0.00 0.00 0.00 0.11
5.2: 0.32 0.00 0.02 0.00 0.00 0.00 0.22
5.4: 0.59 0.00 0.03 0.00 0.00 0.01 0.40
5.6: 0.59 0.00 0.03 0.00 0.00 0.01 0.41
5.8: 0.54 0.00 0.03 0.00 0.00 0.00 0.37
6.0: 0.17 0.00 0.01 0.00 0.00 0.00 0.12
6.2: 0.01 0.00 0.00 0.00 0.00 0.00 0.00
6.4: 0.07 0.00 0.00 0.00 0.00 0.00 0.04
6.6: 0.21 0.01 0.01 0.00 0.00 0.01 0.12
6.8: 0.22 0.01 0.01 0.00 0.00 0.01 0.12
7.0: 0.22 0.01 0.01 0.00 0.00 0.01 0.10
7.2: 0.28 0.01 0.02 0.00 0.00 0.03 0.13
7.4: 0.41 0.02 0.03 0.00 0.00 0.08 0.15
7.6: 0.61 0.02 0.04 0.00 0.01 0.20 0.14
7.8: 0.71 0.02 0.04 0.00 0.01 0.27 0.12
8.0: 0.68 0.02 0.05 0.00 0.01 0.30 0.10
8.2: 0.64 0.01 0.04 0.00 0.00 0.31 0.06
8.4: 0.63 0.02 0.04 0.00 0.01 0.34 0.03
8.6: 0.65 0.02 0.04 0.00 0.01 0.37 0.02
8.8: 0.60 0.02 0.04 0.00 0.01 0.33 0.02
9.0: 0.57 0.02 0.04 0.00 0.01 0.32 0.01
9.2: 0.57 0.02 0.04 0.00 0.01 0.33 0.01
9.4: 0.49 0.01 0.04 0.00 0.01 0.29 0.01
9.6: 0.46 0.01 0.04 0.00 0.01 0.25 0.01
9.8: 0.33 0.01 0.03 0.00 0.00 0.15 0.01
10.0: 0.30 0.01 0.04 0.00 0.01 0.11 0.01
10.2: 0.32 0.01 0.04 0.00 0.01 0.10 0.01
10.4: 0.36 0.01 0.06 0.00 0.01 0.08 0.01
10.6: 0.42 0.02 0.07 0.00 0.02 0.07 0.01
10.8: 0.46 0.02 0.08 0.01 0.02 0.06 0.01
11.0: 0.51 0.02 0.10 0.01 0.03 0.06 0.01
11.2: 0.50 0.02 0.10 0.01 0.03 0.05 0.01
11.4: 0.52 0.02 0.10 0.01 0.04 0.05 0.01
11.6: 0.59 0.02 0.12 0.01 0.04 0.05 0.01
11.8: 0.57 0.02 0.11 0.01 0.04 0.05 0.01
12.0: 0.54 0.01 0.11 0.01 0.04 0.05 0.01
12.2: 0.49 0.01 0.10 0.02 0.03 0.04 0.01
12.4: 0.44 0.01 0.08 0.02 0.03 0.04 0.01
12.6: 0.46 0.01 0.09 0.02 0.03 0.04 0.01
12.8: 0.47 0.01 0.09 0.02 0.03 0.04 0.01
13.0: 0.42 0.01 0.08 0.02 0.02 0.03 0.01
13.2: 0.46 0.01 0.09 0.03 0.02 0.03 0.01
13.4: 0.41 0.01 0.08 0.02 0.02 0.03 0.01
13.6: 0.38 0.01 0.07 0.02 0.02 0.02 0.01
13.8: 0.31 0.01 0.05 0.02 0.01 0.02 0.01
14.0: 0.34 0.01 0.05 0.01 0.01 0.02 0.01

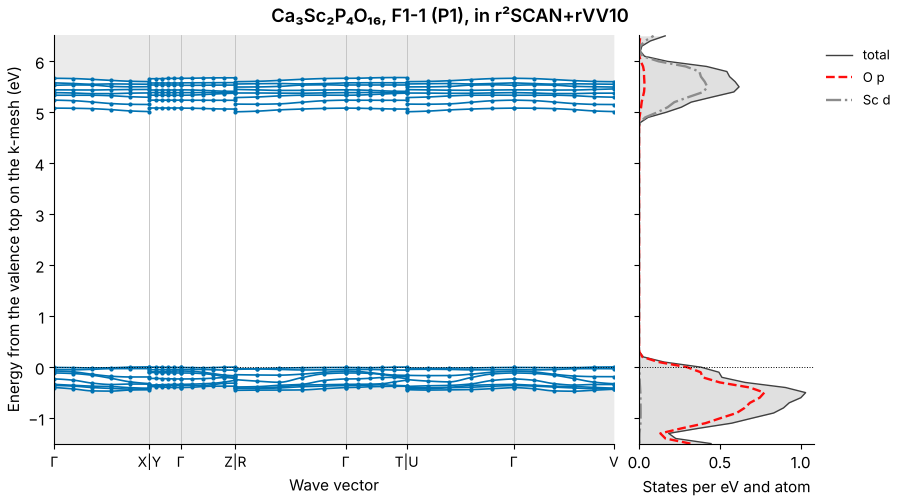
Bands and density of states of F1-1, in its cell of 50 atoms. The gap is 5.02 eV and direct to within 0.005 eV. The valence top lies at k = (0.40, 0.00, 0.00) in the calculated cell's axes with most weight on O p, and the conduction bottom at k = (0.40, 0.33, 0.50) in the calculated cell's axes with most on Sc d. Dots are calculated levels and lines join them in order of energy; only 16 bands round the valence top were kept, and any others lie in the grey areas.

F1-SQS, a special quasirandom structure of polymorph F1, has 50 atoms in the cell that was calculated.
Its relaxation, from the learned potential's structure, with the volume in Å³/atom, the pressure in GPa, the largest force in eV/Å and the energy in meV/atom above the last step's:
12.701 +0.55 0.311 +0.55
12.449 +2.02 0.297 +1.19
12.648 -0.17 0.033 +0.01
12.635 +0.01 0.026 0.00
Relaxed:
P1; a 4.890, b 8.562, c 15.140, α 86.7, β 89.6, γ 86.7
Ca 0.455 0.746 0.507
Ca 0.968 0.982 0.388
Ca 0.421 0.368 0.336
Ca 0.519 0.551 0.145
Ca 0.992 0.921 0.142
Ca 0.512 0.493 0.878
Sc 0.970 0.227 0.998
Sc 0.011 0.886 0.858
Sc 0.043 0.022 0.644
Sc 0.501 0.415 0.645
P 0.989 0.549 0.505
P 0.486 0.106 0.525
P 0.542 0.782 0.284
P 0.003 0.282 0.209
P 0.482 0.069 0.962
P 0.973 0.604 0.004
P 0.036 0.258 0.774
P 0.536 0.769 0.734
O 0.584 0.183 0.440
O 0.111 0.450 0.434
O 0.398 0.853 0.365
O 0.147 0.436 0.205
O 0.372 0.243 0.948
O 0.867 0.706 0.076
O 0.103 0.179 0.290
O 0.587 0.604 0.299
O 0.670 0.064 0.043
O 0.728 0.997 0.561
O 0.816 0.861 0.274
O 0.087 0.191 0.124
O 0.389 0.811 0.195
O 0.693 0.310 0.209
O 0.705 0.495 0.536
O 0.819 0.448 0.014
O 0.887 0.674 0.911
O 0.657 0.012 0.887
O 0.878 0.303 0.857
O 0.348 0.840 0.660
O 0.944 0.725 0.477
O 0.856 0.261 0.690
O 0.626 0.597 0.719
O 0.146 0.082 0.780
O 0.185 0.544 0.586
O 0.281 0.570 0.005
O 0.276 0.365 0.762
O 0.370 0.207 0.600
O 0.798 0.863 0.737
O 0.375 0.766 0.821
O 0.210 0.983 0.974
O 0.241 0.003 0.513
Ca has 5 to 8 O at 2.20–2.76 Å (uncounted ones from 2.78); Sc has 6 or 7 O at 1.99–2.38 Å; P has 4 O at 1.50–1.58 Å.
By those neighbours, the Ca polyhedra share corners, edges and faces with one another and form sheets; the Sc polyhedra share corners and edges with one another and form chains; no two P share an anion. All the bonds between cations and anions together form a three-dimensional network.

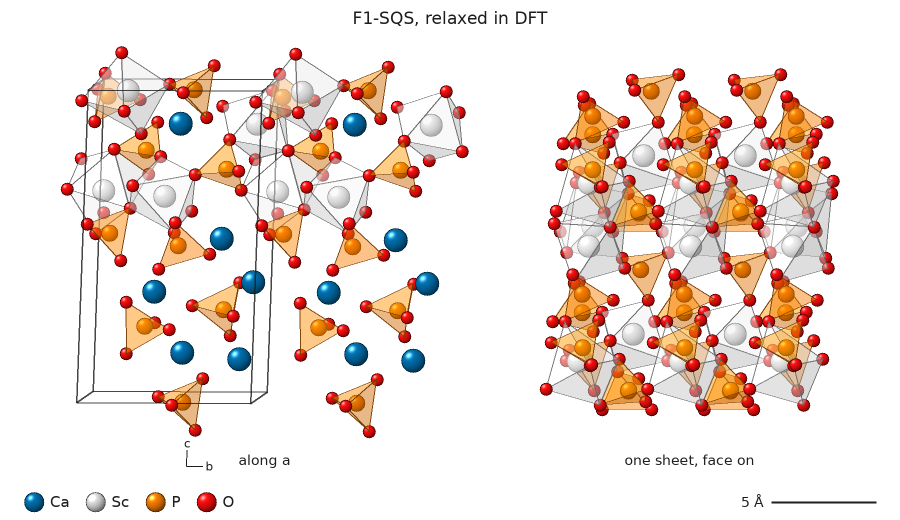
F1-SQS, relaxed in DFT, seen along a (left) and as one sheet, face on (right), with its conventional cell outlined. Polyhedra are drawn round Sc and P, and the bonds of Ca are left out.

Volume 12.63 Å³/atom. Energy +28.7 meV/atom above DFT's lowest, where the learned potential had +31.0 above its own lowest of these.
On the final k-mesh, 5×3×2, the largest force is 0.024 eV/Å.
The gap is 3.76 eV, and the smallest direct one 3.77 eV.
The valence top lies at k = (0.000, 0.333, 0.500) in the calculated cell's axes, and is 98% O p. Its inverse masses along x, y and z are 0.21, 0.00 and 0.00 per electron mass.
The conduction bottom lies at k = (0.400, 0.333, 0.500) in the calculated cell's axes, and is 88% Sc d and 7% O p. Its inverse masses along x, y and z are 0.03, 0.04 and 0.00 per electron mass.
The relaxation and the bands in r²SCAN+rVV10 took 3181 s on 16 CPU cores (Intel(R) Xeon(R) Processor).
In our DFT code, on that code's own k-mesh, r²SCAN without rVV10 gives a gap of 3.78 eV and the hybrid with 34.3% exact exchange 7.28 eV. That share is 1/ε∞, with ε∞ = 2.91 from r²SCAN's linear response for F1-1. Adding the shift gives 7.26 eV.
The density of states per eV and atom, smeared by 0.1 eV, against the energy in eV from the valence top. An orbital's share counts only what lies in the atoms' spheres. Energies with no states are left out. Columns: total, O p, Ca d, Sc d.
-8.0: 0.02 0.01 0.00 0.00
-7.8: 0.10 0.04 0.00 0.00
-7.6: 0.11 0.05 0.00 0.00
-7.4: 0.17 0.07 0.00 0.00
-7.2: 0.05 0.02 0.00 0.00
-7.0: 0.22 0.10 0.00 0.00
-6.8: 0.31 0.16 0.00 0.00
-6.6: 0.41 0.22 0.00 0.01
-6.4: 0.51 0.28 0.00 0.01
-6.2: 0.48 0.26 0.00 0.01
-6.0: 0.53 0.29 0.00 0.01
-5.8: 0.49 0.27 0.00 0.00
-5.6: 0.33 0.19 0.00 0.00
-5.4: 0.16 0.09 0.00 0.00
-5.2: 0.28 0.15 0.00 0.00
-5.0: 0.35 0.19 0.00 0.00
-4.8: 0.51 0.28 0.01 0.00
-4.6: 0.57 0.33 0.00 0.01
-4.4: 0.50 0.30 0.00 0.01
-4.2: 0.48 0.30 0.00 0.01
-4.0: 0.51 0.32 0.00 0.01
-3.8: 0.57 0.36 0.00 0.01
-3.6: 0.58 0.38 0.00 0.01
-3.4: 0.61 0.40 0.00 0.01
-3.2: 0.67 0.45 0.00 0.01
-3.0: 0.71 0.48 0.00 0.01
-2.8: 0.64 0.43 0.01 0.01
-2.6: 0.63 0.42 0.01 0.01
-2.4: 0.70 0.47 0.01 0.01
-2.2: 0.76 0.52 0.01 0.01
-2.0: 0.82 0.58 0.01 0.01
-1.8: 0.87 0.63 0.01 0.01
-1.6: 0.87 0.64 0.01 0.01
-1.4: 0.60 0.45 0.00 0.00
-1.2: 0.41 0.31 0.00 0.00
-1.0: 0.13 0.10 0.00 0.00
-0.8: 0.30 0.22 0.01 0.00
-0.6: 0.46 0.34 0.01 0.00
-0.4: 0.41 0.31 0.01 0.00
-0.2: 0.26 0.19 0.00 0.00
0.0: 0.13 0.10 0.00 0.00
0.2: 0.01 0.01 0.00 0.00
3.6: 0.04 0.00 0.00 0.03
3.8: 0.20 0.01 0.00 0.13
4.0: 0.30 0.02 0.00 0.21
4.2: 0.43 0.02 0.00 0.29
4.4: 0.40 0.02 0.00 0.28
4.6: 0.42 0.02 0.00 0.29
4.8: 0.35 0.02 0.00 0.24
5.0: 0.29 0.02 0.00 0.20
5.2: 0.28 0.02 0.00 0.19
5.4: 0.10 0.01 0.00 0.07
5.6: 0.15 0.01 0.00 0.09
5.8: 0.11 0.01 0.00 0.06
6.0: 0.17 0.01 0.00 0.10
6.2: 0.21 0.01 0.01 0.11
6.4: 0.26 0.02 0.02 0.13
6.6: 0.18 0.01 0.04 0.05
6.8: 0.42 0.03 0.12 0.11
7.0: 0.46 0.03 0.15 0.10
7.2: 0.52 0.03 0.23 0.04
7.4: 0.51 0.03 0.24 0.02
7.6: 0.54 0.04 0.27 0.02
7.8: 0.54 0.04 0.28 0.01
8.0: 0.63 0.04 0.34 0.01
8.2: 0.65 0.04 0.36 0.01
8.4: 0.55 0.04 0.30 0.01
8.6: 0.47 0.04 0.24 0.01
8.8: 0.41 0.03 0.21 0.01
9.0: 0.40 0.03 0.19 0.00
9.2: 0.44 0.04 0.20 0.01

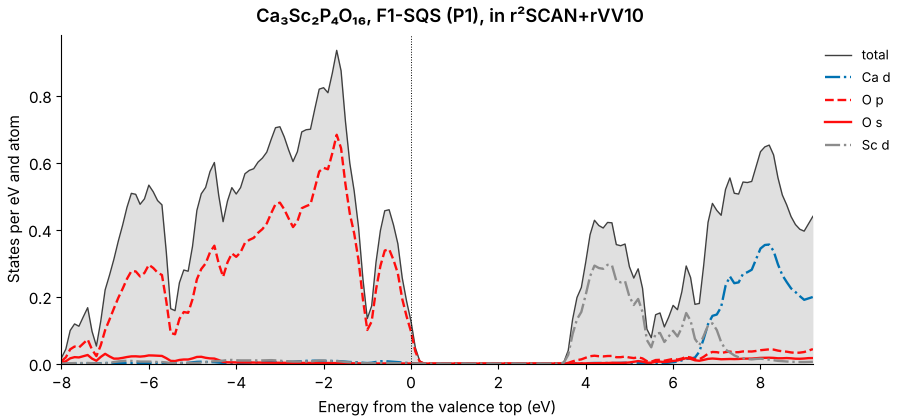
Density of states of F1-SQS, smeared by 0.1 eV. The gap on the k-mesh is 3.76 eV. The valence top has most weight on O p, and the conduction bottom on Sc d. No bands along a path were calculated for this cell of 50 atoms.

F2-1, one ordering of polymorph F2, has 50 atoms in the cell that was calculated.
Its relaxation, from the learned potential's structure, with the volume in Å³/atom, the pressure in GPa, the largest force in eV/Å and the energy in meV/atom above the last step's:
12.744 +0.55 0.274 +0.58
12.550 +1.51 0.280 +0.79
12.675 -0.13 0.099 +0.06
12.671 -0.04 0.064 +0.05
12.672 +0.13 0.034 0.00
Relaxed:
P1; a 4.956, b 8.665, c 14.813, α 94.6, β 90.1, γ 92.2
Ca 0.939 0.752 0.012
Ca 0.990 0.968 0.636
Ca 0.461 0.521 0.880
Ca 0.426 0.240 0.513
Ca 0.374 0.462 0.143
Ca 0.921 0.047 0.386
Sc 0.487 0.592 0.646
Sc 0.974 0.114 0.859
Sc 0.999 0.093 0.129
Sc 0.740 0.633 0.329
P 0.959 0.452 0.497
P 0.895 0.408 0.009
P 0.490 0.237 0.736
P 0.008 0.736 0.780
P 0.474 0.954 0.984
P 0.461 0.882 0.504
P 0.160 0.756 0.226
P 0.535 0.232 0.273
O 0.406 0.796 0.589
O 0.175 0.480 0.571
O 0.322 0.165 0.656
O 0.267 0.646 0.763
O 0.676 0.480 0.536
O 0.826 0.318 0.919
O 0.091 0.910 0.793
O 0.579 0.406 0.723
O 0.640 0.004 0.905
O 0.162 0.501 0.004
O 0.747 0.142 0.744
O 0.862 0.676 0.861
O 0.319 0.243 0.823
O 0.835 0.721 0.693
O 0.002 0.551 0.418
O 0.205 0.971 0.490
O 0.915 0.304 0.088
O 0.663 0.979 0.068
O 0.995 0.602 0.202
O 0.804 0.152 0.249
O 0.394 0.782 0.971
O 0.550 0.777 0.423
O 0.581 0.410 0.286
O 0.122 0.870 0.153
O 0.962 0.278 0.466
O 0.685 0.010 0.523
O 0.456 0.713 0.232
O 0.426 0.161 0.357
O 0.030 0.820 0.314
O 0.344 0.207 0.190
O 0.207 0.046 0.996
O 0.675 0.525 0.030
Ca has 5 to 8 O at 2.24–2.76 Å (uncounted ones from 2.70); Sc has 5 or 6 O at 2.02–2.28 Å; P has 4 O at 1.51–1.57 Å.
By those neighbours, the Ca polyhedra share corners and edges with one another and form chains; no two Sc share an anion; no two P share an anion. All the bonds between cations and anions together form a three-dimensional network.

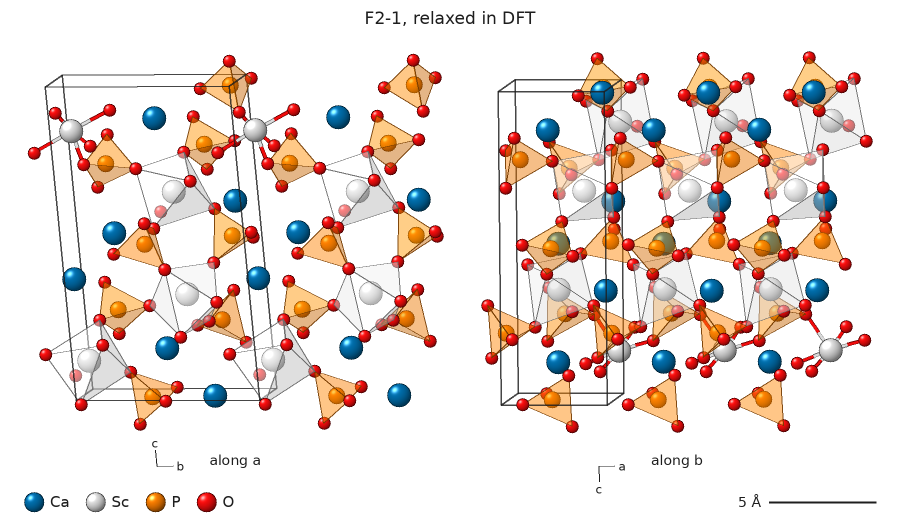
F2-1, relaxed in DFT, seen along a (left) and along b (right), with its conventional cell outlined. Polyhedra are drawn round Sc and P where four to nine neighbours enclose it, and the bonds of Ca are left out.

Volume 12.67 Å³/atom. Energy +1.3 meV/atom above DFT's lowest, where the learned potential had +0.5 above its own lowest of these.
On the final k-mesh, 5×3×2, the largest force is 0.033 eV/Å.
The gap is 4.99 eV, and the smallest direct one 5.05 eV.
The valence top lies at k = (0.000, 0.000, 0.000) in the calculated cell's axes, and is 99% O p. Its inverse masses along x, y and z are 0.15, 0.38 and 0.03 per electron mass.
The conduction bottom lies at k = (0.400, 0.000, 0.500) in the calculated cell's axes, and is 89% Sc d and 5% O p. Its inverse masses along x, y and z are 0.11, 0.03 and 0.02 per electron mass.
The relaxation and the bands in r²SCAN+rVV10 took 3223 s on 16 CPU cores (Intel(R) Xeon(R) Processor).
In our DFT code, on that code's own k-mesh, r²SCAN without rVV10 gives a gap of 5.00 eV and the hybrid with 34.3% exact exchange 8.68 eV. That share is 1/ε∞, with ε∞ = 2.91 from r²SCAN's linear response for F1-1, since this one's own ε∞ wasn't calculated. Adding the shift gives 8.67 eV.
The density of states per eV and atom, smeared by 0.1 eV, against the energy in eV from the valence top. An orbital's share counts only what lies in the atoms' spheres. Energies with no states are left out. Columns: total, O s, O p, P s, P p, Ca d, Sc d.
-8.0: 0.11 0.02 0.05 0.02 0.00 0.00 0.00
-7.8: 0.26 0.04 0.11 0.04 0.00 0.00 0.00
-7.6: 0.34 0.06 0.14 0.05 0.00 0.00 0.00
-7.4: 0.47 0.08 0.20 0.07 0.00 0.00 0.01
-7.2: 0.34 0.06 0.14 0.05 0.00 0.00 0.00
-7.0: 0.06 0.01 0.03 0.01 0.00 0.00 0.00
-6.0: 0.09 0.00 0.05 0.00 0.01 0.00 0.00
-5.8: 0.25 0.01 0.14 0.00 0.02 0.00 0.00
-5.6: 0.62 0.02 0.34 0.00 0.05 0.00 0.01
-5.4: 0.73 0.03 0.40 0.00 0.06 0.00 0.01
-5.2: 0.83 0.03 0.46 0.00 0.07 0.00 0.01
-5.0: 0.76 0.03 0.42 0.00 0.07 0.00 0.01
-4.8: 0.63 0.03 0.35 0.00 0.06 0.00 0.01
-4.6: 0.59 0.03 0.33 0.00 0.05 0.00 0.00
-4.4: 0.29 0.01 0.16 0.00 0.03 0.00 0.00
-4.2: 0.01 0.00 0.01 0.00 0.00 0.00 0.00
-3.8: 0.01 0.00 0.00 0.00 0.00 0.00 0.00
-3.6: 0.18 0.00 0.11 0.00 0.00 0.00 0.00
-3.4: 0.46 0.00 0.28 0.00 0.00 0.00 0.01
-3.2: 0.71 0.00 0.44 0.00 0.00 0.00 0.01
-3.0: 0.89 0.00 0.55 0.00 0.00 0.01 0.01
-2.8: 0.87 0.00 0.55 0.00 0.00 0.01 0.01
-2.6: 0.87 0.00 0.57 0.00 0.00 0.01 0.01
-2.4: 0.89 0.00 0.59 0.00 0.00 0.01 0.01
-2.2: 0.81 0.00 0.55 0.00 0.00 0.01 0.01
-2.0: 0.76 0.00 0.53 0.00 0.00 0.01 0.01
-1.8: 0.77 0.00 0.54 0.00 0.00 0.01 0.01
-1.6: 0.63 0.00 0.44 0.00 0.00 0.00 0.00
-1.4: 0.38 0.00 0.27 0.00 0.00 0.00 0.00
-1.2: 0.49 0.00 0.36 0.00 0.00 0.01 0.01
-1.0: 0.68 0.00 0.50 0.00 0.00 0.01 0.01
-0.8: 0.83 0.00 0.61 0.00 0.00 0.01 0.01
-0.6: 0.95 0.00 0.71 0.00 0.00 0.01 0.01
-0.4: 0.78 0.00 0.59 0.00 0.00 0.01 0.01
-0.2: 0.56 0.00 0.43 0.00 0.00 0.00 0.00
0.0: 0.27 0.00 0.21 0.00 0.00 0.00 0.00
0.2: 0.01 0.00 0.01 0.00 0.00 0.00 0.00
4.8: 0.01 0.00 0.00 0.00 0.00 0.00 0.01
5.0: 0.18 0.00 0.01 0.00 0.00 0.00 0.12
5.2: 0.48 0.00 0.02 0.00 0.00 0.00 0.33
5.4: 0.62 0.00 0.03 0.00 0.00 0.01 0.42
5.6: 0.46 0.00 0.02 0.00 0.00 0.00 0.31
5.8: 0.53 0.00 0.03 0.00 0.00 0.01 0.36
6.0: 0.12 0.00 0.01 0.00 0.00 0.00 0.08
6.2: 0.02 0.00 0.00 0.00 0.00 0.00 0.01
6.4: 0.15 0.01 0.01 0.00 0.00 0.01 0.08
6.6: 0.19 0.01 0.01 0.00 0.00 0.01 0.09
6.8: 0.22 0.01 0.01 0.00 0.00 0.01 0.10
7.0: 0.23 0.01 0.01 0.00 0.00 0.02 0.10
7.2: 0.44 0.02 0.03 0.00 0.00 0.09 0.15
7.4: 0.57 0.02 0.04 0.00 0.01 0.16 0.16
7.6: 0.67 0.02 0.04 0.00 0.01 0.23 0.15
7.8: 0.65 0.02 0.04 0.00 0.00 0.26 0.11
8.0: 0.68 0.02 0.04 0.00 0.01 0.31 0.09
8.2: 0.68 0.02 0.04 0.00 0.01 0.35 0.05
8.4: 0.65 0.02 0.04 0.00 0.01 0.35 0.04
8.6: 0.61 0.02 0.04 0.00 0.01 0.34 0.02
8.8: 0.58 0.02 0.03 0.00 0.01 0.33 0.02
9.0: 0.60 0.02 0.04 0.00 0.01 0.35 0.02
9.2: 0.50 0.02 0.03 0.00 0.01 0.29 0.01
9.4: 0.43 0.01 0.03 0.00 0.01 0.24 0.01
9.6: 0.33 0.01 0.03 0.00 0.00 0.17 0.01

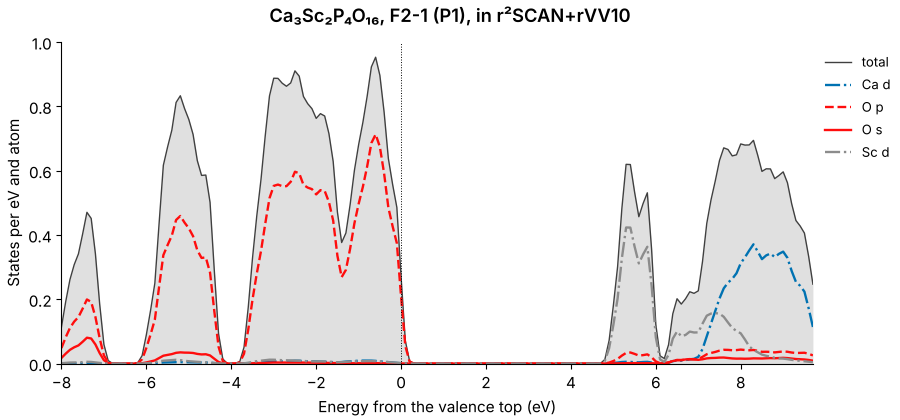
Density of states of F2-1, smeared by 0.1 eV. The gap on the k-mesh is 4.99 eV. The valence top has most weight on O p, and the conduction bottom on Sc d. No bands along a path were calculated for this cell of 50 atoms.

F3-1, one ordering of polymorph F3, has 25 atoms in the cell that was calculated.
Its relaxation, from the learned potential's structure, with the volume in Å³/atom, the pressure in GPa, the largest force in eV/Å and the energy in meV/atom above the last step's:
12.622 +0.55 0.268 +0.52
12.574 -0.12 0.099 +0.16
12.586 -0.14 0.075 +0.14
12.585 +0.06 0.044 +0.03
12.585 +0.05 0.041 +0.01
12.588 -0.03 0.005 0.00
Relaxed:
P1; a 4.874, b 8.643, c 8.752, α 116.4, β 95.6, γ 102.3
Ca 0.071 0.015 0.263
Ca 0.487 0.756 0.361
Ca 0.664 0.279 0.655
Sc 0.827 0.720 0.748
Sc 0.130 0.274 0.042
P 0.488 0.972 0.033
P 0.077 0.011 0.604
P 0.735 0.547 0.037
P 0.186 0.456 0.486
O 0.929 0.831 0.594
O 0.239 0.821 0.889
O 0.953 0.707 0.193
O 0.941 0.487 0.587
O 0.546 0.933 0.186
O 0.191 0.166 0.790
O 0.068 0.395 0.292
O 0.670 0.583 0.881
O 0.393 0.146 0.107
O 0.854 0.048 0.501
O 0.456 0.504 0.100
O 0.294 0.308 0.497
O 0.833 0.374 0.958
O 0.431 0.632 0.562
O 0.772 0.994 0.965
O 0.326 0.994 0.511
Ca has 6 or 8 O at 2.25–2.77 Å (uncounted ones from 2.71); Sc has 6 O at 2.02–2.42 Å; P has 4 O at 1.52–1.57 Å.
By those neighbours, the Ca polyhedra share corners and edges with one another and form chains; the Sc polyhedra share corners with one another and form isolated groups; no two P share an anion. All the bonds between cations and anions together form a three-dimensional network.

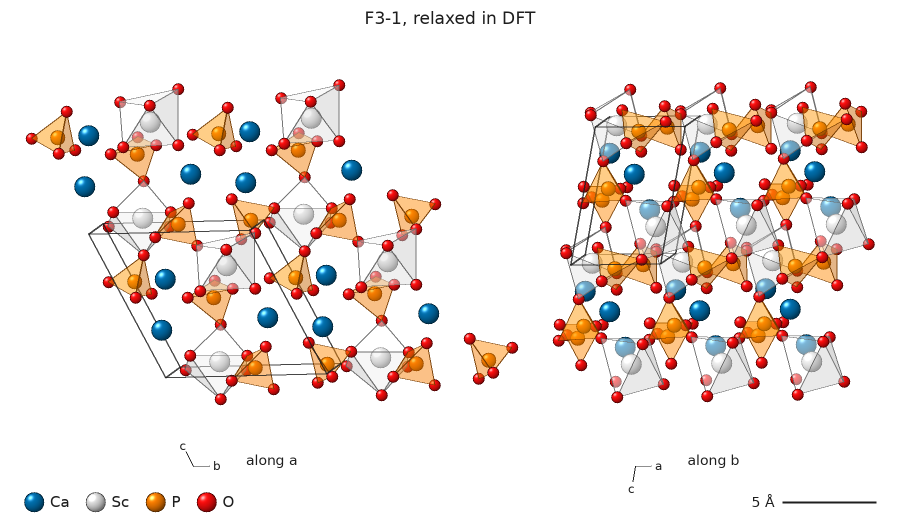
F3-1, relaxed in DFT, seen along a (left) and along b (right), with its conventional cell outlined. Polyhedra are drawn round Sc and P, and the bonds of Ca are left out.

Volume 12.59 Å³/atom. Energy +4.6 meV/atom above DFT's lowest, where the learned potential had +4.4 above its own lowest of these.
On the final k-mesh, 5×3×3, the largest force is 0.005 eV/Å.
The gap is 5.13 eV, and the smallest direct one 5.21 eV.
The valence top lies at Z, and is 98% O p. Its inverse masses along x, y and z are 0.46, 0.38 and 0.27 per electron mass.
The conduction bottom lies at V_2, and is 90% Sc d and 5% O p. Its inverse masses along x, y and z are 0.28, 0.16 and 0.12 per electron mass.
The relaxation and the bands in r²SCAN+rVV10 took 1617 s on 16 CPU cores (Intel(R) Xeon(R) Processor).
In our DFT code, on that code's own k-mesh, r²SCAN without rVV10 gives a gap of 5.17 eV and the hybrid with 34.3% exact exchange 8.84 eV. That share is 1/ε∞, with ε∞ = 2.91 from r²SCAN's linear response for F1-1, since this one's own ε∞ wasn't calculated. Adding the shift gives 8.80 eV.
The bands nearest the valence top, in eV from it:
Γ: -0.66 -0.57 -0.51 -0.43 -0.28 -0.16 -0.12 -0.08 5.30 5.47 5.53 5.58 5.66 5.75 6.16 7.04
X: -0.66 -0.60 -0.52 -0.48 -0.44 -0.34 -0.19 -0.03 5.18 5.40 5.50 5.54 5.62 5.76 6.67 7.13
Y: -0.71 -0.56 -0.44 -0.39 -0.28 -0.21 -0.19 -0.03 5.31 5.47 5.52 5.57 5.69 5.77 6.62 7.01
Z: -0.70 -0.58 -0.47 -0.43 -0.30 -0.17 -0.11 0.02 5.27 5.46 5.55 5.58 5.67 5.77 6.68 7.05
R_2: -0.72 -0.65 -0.57 -0.50 -0.38 -0.35 -0.20 -0.01 5.20 5.40 5.45 5.53 5.65 5.77 6.61 7.10
T_2: -0.67 -0.56 -0.47 -0.41 -0.29 -0.24 -0.08 -0.04 5.29 5.47 5.57 5.60 5.65 5.78 6.61 6.94
U_2: -0.66 -0.62 -0.59 -0.47 -0.42 -0.38 -0.20 -0.04 5.17 5.42 5.49 5.51 5.67 5.72 6.64 7.14
V_2: -0.70 -0.68 -0.55 -0.45 -0.40 -0.33 -0.17 -0.06 5.15 5.45 5.51 5.55 5.64 5.73 6.64 7.22
0.5 of the way from Γ to X: -0.62 -0.58 -0.52 -0.49 -0.42 -0.30 -0.18 -0.06 5.25 5.46 5.50 5.54 5.64 5.75 6.62 7.04
0.5 of the way from Y to Γ: -0.69 -0.57 -0.45 -0.43 -0.29 -0.19 -0.15 -0.05 5.30 5.48 5.53 5.58 5.68 5.76 6.38 7.01
0.5 of the way from Γ to Z: -0.67 -0.55 -0.51 -0.43 -0.29 -0.17 -0.11 -0.02 5.28 5.48 5.53 5.58 5.68 5.76 6.42 6.95
0.5 of the way from R_2 to Γ: -0.70 -0.62 -0.52 -0.47 -0.39 -0.33 -0.19 -0.02 5.28 5.46 5.50 5.53 5.64 5.76 6.61 7.05
0.5 of the way from Γ to T_2: -0.67 -0.55 -0.49 -0.43 -0.29 -0.19 -0.13 -0.04 5.29 5.48 5.55 5.58 5.67 5.77 6.38 7.00
0.5 of the way from U_2 to Γ: -0.71 -0.58 -0.53 -0.48 -0.38 -0.30 -0.19 -0.06 5.25 5.48 5.50 5.53 5.63 5.74 6.62 7.03
0.5 of the way from Γ to V_2: -0.65 -0.56 -0.50 -0.47 -0.39 -0.31 -0.22 -0.08 5.23 5.46 5.52 5.54 5.64 5.74 6.64 7.08
The density of states per eV and atom, smeared by 0.1 eV, against the energy in eV from the valence top. An orbital's share counts only what lies in the atoms' spheres. Energies with no states are left out. Columns: total, O s, O p, P s, P p, Ca d, Sc d.
-8.0: 0.01 0.00 0.00 0.00 0.00 0.00 0.00
-7.8: 0.13 0.02 0.06 0.02 0.00 0.00 0.00
-7.6: 0.40 0.06 0.17 0.06 0.00 0.00 0.01
-7.4: 0.49 0.08 0.21 0.07 0.00 0.00 0.01
-7.2: 0.45 0.08 0.19 0.06 0.00 0.00 0.00
-7.0: 0.13 0.02 0.05 0.02 0.00 0.00 0.00
-6.0: 0.01 0.00 0.00 0.00 0.00 0.00 0.00
-5.8: 0.14 0.00 0.08 0.00 0.01 0.00 0.00
-5.6: 0.41 0.02 0.23 0.00 0.04 0.00 0.01
-5.4: 0.69 0.03 0.38 0.00 0.06 0.00 0.01
-5.2: 0.79 0.03 0.44 0.00 0.07 0.00 0.01
-5.0: 0.83 0.04 0.46 0.00 0.07 0.00 0.01
-4.8: 0.82 0.04 0.46 0.00 0.07 0.00 0.01
-4.6: 0.55 0.03 0.31 0.00 0.05 0.00 0.00
-4.4: 0.41 0.02 0.23 0.00 0.04 0.00 0.00
-4.2: 0.14 0.01 0.08 0.00 0.01 0.00 0.00
-3.4: 0.18 0.00 0.11 0.00 0.00 0.00 0.00
-3.2: 0.76 0.00 0.46 0.00 0.00 0.00 0.01
-3.0: 0.78 0.00 0.48 0.00 0.00 0.00 0.01
-2.8: 0.94 0.00 0.59 0.00 0.00 0.01 0.01
-2.6: 0.95 0.00 0.61 0.00 0.00 0.01 0.01
-2.4: 0.86 0.00 0.56 0.00 0.00 0.01 0.01
-2.2: 0.75 0.00 0.50 0.00 0.00 0.01 0.01
-2.0: 0.84 0.00 0.58 0.00 0.00 0.01 0.01
-1.8: 0.91 0.00 0.63 0.00 0.00 0.01 0.01
-1.6: 0.75 0.00 0.53 0.00 0.00 0.01 0.00
-1.4: 0.26 0.00 0.19 0.00 0.00 0.00 0.00
-1.2: 0.13 0.00 0.09 0.00 0.00 0.00 0.00
-1.0: 0.70 0.00 0.50 0.00 0.00 0.01 0.01
-0.8: 0.89 0.00 0.65 0.00 0.00 0.01 0.01
-0.6: 1.03 0.00 0.77 0.00 0.00 0.01 0.01
-0.4: 1.00 0.00 0.75 0.00 0.00 0.01 0.01
-0.2: 0.66 0.00 0.50 0.00 0.00 0.00 0.00
0.0: 0.39 0.00 0.30 0.00 0.00 0.00 0.00
0.2: 0.02 0.00 0.02 0.00 0.00 0.00 0.00
5.0: 0.02 0.00 0.00 0.00 0.00 0.00 0.02
5.2: 0.29 0.00 0.01 0.00 0.00 0.00 0.19
5.4: 0.67 0.00 0.03 0.00 0.00 0.01 0.46
5.6: 0.98 0.00 0.05 0.00 0.01 0.01 0.68
5.8: 0.41 0.00 0.03 0.00 0.00 0.00 0.29
6.0: 0.02 0.00 0.00 0.00 0.00 0.00 0.01
6.2: 0.01 0.00 0.00 0.00 0.00 0.00 0.00
6.4: 0.05 0.00 0.00 0.00 0.00 0.00 0.02
6.6: 0.28 0.02 0.01 0.00 0.00 0.01 0.13
6.8: 0.09 0.01 0.00 0.00 0.00 0.00 0.05
7.0: 0.25 0.01 0.01 0.00 0.00 0.01 0.14
7.2: 0.28 0.01 0.02 0.00 0.00 0.03 0.13
7.4: 0.42 0.02 0.03 0.00 0.00 0.10 0.13
7.6: 0.72 0.02 0.05 0.00 0.01 0.22 0.18
7.8: 0.70 0.02 0.05 0.00 0.01 0.25 0.15
8.0: 0.67 0.02 0.04 0.00 0.00 0.30 0.08
8.2: 0.74 0.01 0.05 0.00 0.00 0.38 0.06
8.4: 0.65 0.02 0.04 0.00 0.00 0.36 0.03
8.6: 0.70 0.02 0.04 0.00 0.01 0.41 0.03
8.8: 0.69 0.02 0.04 0.00 0.01 0.42 0.02
9.0: 0.54 0.02 0.04 0.00 0.00 0.32 0.01
9.2: 0.44 0.01 0.03 0.00 0.00 0.25 0.01
9.4: 0.57 0.02 0.04 0.00 0.01 0.33 0.01
9.6: 0.48 0.01 0.04 0.00 0.01 0.28 0.01
9.8: 0.29 0.01 0.03 0.00 0.00 0.13 0.00

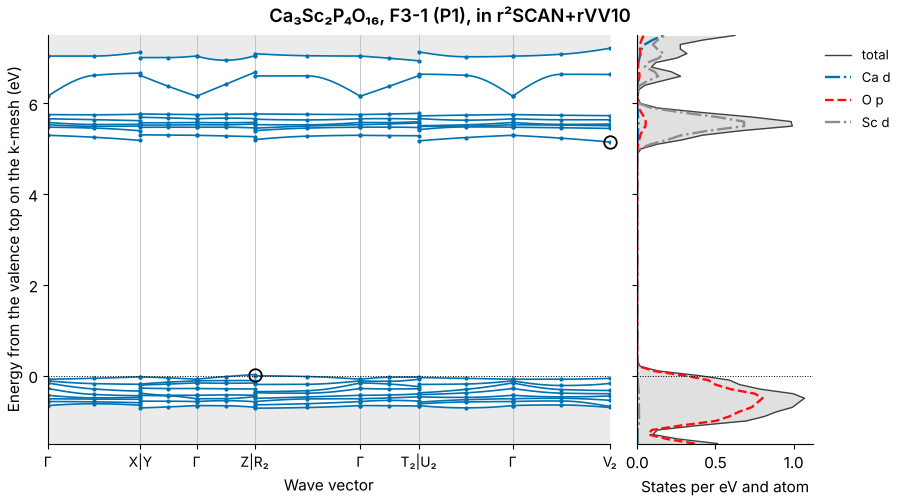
Bands and density of states of F3-1, in its cell of 25 atoms. The gap is 5.13 eV and indirect. The valence top lies at Z with most weight on O p, and the conduction bottom at V₂ with most on Sc d. Dots are calculated levels and lines join them in order of energy; only 16 bands round the valence top were kept, and any others lie in the grey areas. Rings mark the band edges.

S16, an ordered state, has 50 atoms in the cell that was calculated.
Its relaxation, from the learned potential's structure, with the volume in Å³/atom, the pressure in GPa, the largest force in eV/Å and the energy in meV/atom above the last step's:
12.837 +0.53 0.315 +0.58
12.582 +1.91 0.316 +1.12
12.776 -0.16 0.030 +0.02
12.763 -0.01 0.022 0.00
Relaxed:
P1; a 8.688, b 9.087, c 9.950, α 104.2, β 107.2, γ 111.8
Ca 0.444 0.995 0.055
Ca 0.856 0.364 0.997
Ca 0.563 0.040 0.535
Ca 0.837 0.398 0.465
Ca 0.748 0.711 0.012
Ca 0.349 0.582 0.100
Sc 0.626 0.657 0.481
Sc 0.183 0.092 0.502
Sc 0.292 0.610 0.678
Sc 0.086 0.093 0.005
P 0.563 0.378 0.148
P 0.069 0.316 0.760
P 0.594 0.434 0.695
P 0.709 0.941 0.299
P 0.183 0.371 0.329
P 0.085 0.847 0.686
P 0.144 0.824 0.190
P 0.629 0.922 0.794
O 0.757 0.493 0.845
O 0.659 0.484 0.577
O 0.603 0.835 0.124
O 0.672 0.097 0.334
O 0.209 0.513 0.826
O 0.672 0.503 0.320
O 0.139 0.216 0.673
O 0.542 0.483 0.053
O 0.478 0.853 0.849
O 0.064 0.925 0.113
O 0.259 0.937 0.363
O 0.670 0.099 0.798
O 0.342 0.520 0.326
O 0.247 0.257 0.390
O 0.163 0.950 0.862
O 0.892 0.825 0.611
O 0.800 0.918 0.890
O 0.982 0.655 0.158
O 0.533 0.791 0.623
O 0.267 0.790 0.120
O 0.033 0.267 0.162
O 0.117 0.454 0.442
O 0.076 0.668 0.656
O 0.210 0.938 0.620
O 0.473 0.238 0.627
O 0.488 0.531 0.732
O 0.072 0.283 0.908
O 0.665 0.279 0.112
O 0.878 0.280 0.656
O 0.373 0.241 0.122
O 0.908 0.983 0.351
O 0.611 0.826 0.372
Ca has 6 or 7 O at 2.23–2.66 Å; Sc has 6 O at 2.00–2.44 Å; P has 4 O at 1.50–1.57 Å.
By those neighbours, the Ca polyhedra share corners and edges with one another and form a three-dimensional network; the Sc polyhedra share corners with one another and form isolated groups; no two P share an anion. All the bonds between cations and anions together form a three-dimensional network.

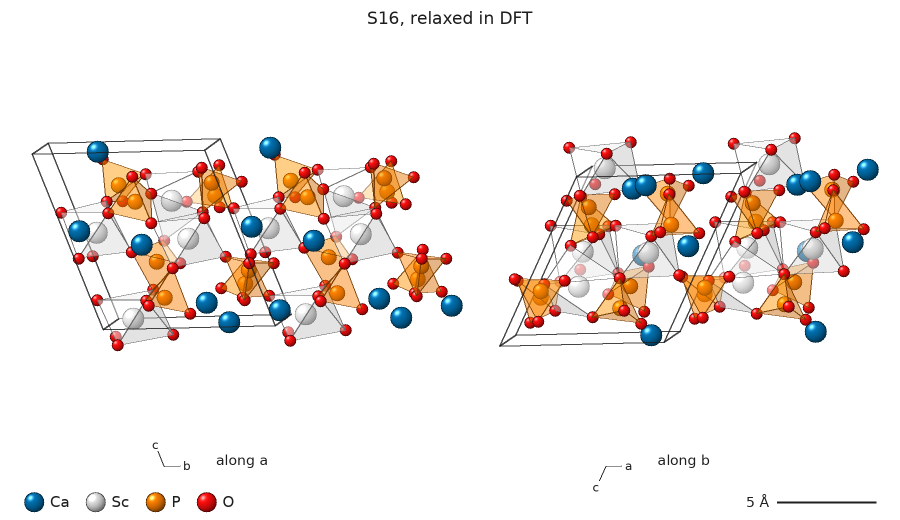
S16, relaxed in DFT, seen along a (left) and along b (right), with its conventional cell outlined. Polyhedra are drawn round Sc and P, and the bonds of Ca are left out.

Volume 12.76 Å³/atom. Energy +10.2 meV/atom above DFT's lowest, where the learned potential had +8.0 above its own lowest of these.
On the final k-mesh, 3×3×3, the largest force is 0.022 eV/Å.
The gap is 4.66 eV, and the smallest direct one 4.68 eV.
The valence top lies at k = (0.000, 0.000, 0.000) in the calculated cell's axes, and is 99% O p. Its inverse masses along x, y and z are 0.10, 0.28 and 0.27 per electron mass.
The conduction bottom lies at k = (-0.333, -0.333, 0.333) in the calculated cell's axes, and is 86% Sc d, 7% O p and 3% Ca d. Its inverse masses along x, y and z are 0.05, 0.05 and 0.09 per electron mass.
The relaxation and the bands in r²SCAN+rVV10 took 5922 s on 16 CPU cores (Intel(R) Xeon(R) Processor @ 2.80GHz).
In our DFT code, on that code's own k-mesh, r²SCAN without rVV10 gives a gap of 4.67 eV and the hybrid with 34.3% exact exchange 8.30 eV. That share is 1/ε∞, with ε∞ = 2.91 from r²SCAN's linear response for F1-1, since this one's own ε∞ wasn't calculated. Adding the shift gives 8.29 eV.
The density of states per eV and atom, smeared by 0.1 eV, against the energy in eV from the valence top. An orbital's share counts only what lies in the atoms' spheres. Energies with no states are left out. Columns: total, O s, O p, P s, P p, Ca d, Sc d.
-8.0: 0.16 0.03 0.07 0.02 0.00 0.00 0.00
-7.8: 0.37 0.06 0.16 0.05 0.00 0.00 0.00
-7.6: 0.49 0.08 0.21 0.07 0.00 0.00 0.01
-7.4: 0.37 0.06 0.16 0.05 0.00 0.00 0.00
-7.2: 0.08 0.01 0.03 0.01 0.00 0.00 0.00
-6.2: 0.06 0.00 0.03 0.00 0.01 0.00 0.00
-6.0: 0.29 0.01 0.16 0.00 0.03 0.00 0.00
-5.8: 0.43 0.02 0.23 0.00 0.04 0.00 0.01
-5.6: 0.57 0.02 0.31 0.00 0.05 0.00 0.01
-5.4: 0.84 0.04 0.46 0.00 0.07 0.01 0.01
-5.2: 0.94 0.04 0.52 0.00 0.08 0.01 0.01
-5.0: 0.75 0.04 0.42 0.00 0.07 0.00 0.01
-4.8: 0.55 0.03 0.31 0.00 0.05 0.00 0.00
-4.6: 0.30 0.02 0.17 0.00 0.03 0.00 0.00
-4.4: 0.05 0.00 0.03 0.00 0.00 0.00 0.00
-4.0: 0.07 0.00 0.04 0.00 0.00 0.00 0.00
-3.8: 0.15 0.00 0.09 0.00 0.00 0.00 0.00
-3.6: 0.31 0.00 0.19 0.00 0.00 0.00 0.00
-3.4: 0.64 0.00 0.40 0.00 0.00 0.00 0.01
-3.2: 0.83 0.00 0.52 0.00 0.00 0.01 0.01
-3.0: 0.95 0.00 0.60 0.00 0.00 0.01 0.01
-2.8: 0.91 0.00 0.58 0.00 0.00 0.01 0.01
-2.6: 0.86 0.00 0.57 0.00 0.00 0.01 0.01
-2.4: 0.83 0.00 0.56 0.00 0.00 0.01 0.01
-2.2: 0.75 0.00 0.51 0.00 0.00 0.01 0.01
-2.0: 0.75 0.00 0.52 0.00 0.00 0.01 0.01
-1.8: 0.72 0.00 0.51 0.00 0.00 0.00 0.01
-1.6: 0.42 0.00 0.30 0.00 0.00 0.00 0.00
-1.4: 0.34 0.00 0.25 0.00 0.00 0.01 0.00
-1.2: 0.61 0.00 0.44 0.00 0.00 0.01 0.01
-1.0: 0.87 0.00 0.64 0.00 0.00 0.01 0.01
-0.8: 0.97 0.00 0.72 0.00 0.00 0.01 0.01
-0.6: 0.73 0.00 0.55 0.00 0.00 0.01 0.01
-0.4: 0.57 0.00 0.43 0.00 0.00 0.00 0.00
-0.2: 0.36 0.00 0.28 0.00 0.00 0.00 0.00
0.0: 0.15 0.00 0.12 0.00 0.00 0.00 0.00
0.2: 0.01 0.00 0.01 0.00 0.00 0.00 0.00
4.6: 0.16 0.00 0.01 0.00 0.00 0.00 0.10
4.8: 0.41 0.00 0.02 0.00 0.00 0.00 0.28
5.0: 0.46 0.00 0.02 0.00 0.00 0.00 0.31
5.2: 0.38 0.00 0.02 0.00 0.00 0.00 0.25
5.4: 0.34 0.00 0.02 0.00 0.00 0.00 0.23
5.6: 0.22 0.00 0.01 0.00 0.00 0.00 0.14
5.8: 0.25 0.00 0.01 0.00 0.00 0.00 0.17
6.0: 0.27 0.00 0.01 0.00 0.00 0.01 0.17
6.2: 0.23 0.01 0.01 0.00 0.00 0.02 0.09
6.4: 0.13 0.01 0.01 0.00 0.00 0.02 0.04
6.6: 0.23 0.01 0.01 0.00 0.00 0.02 0.11
6.8: 0.36 0.01 0.02 0.00 0.00 0.06 0.14
7.0: 0.37 0.01 0.02 0.00 0.00 0.07 0.13
7.2: 0.48 0.02 0.03 0.00 0.00 0.14 0.12
7.4: 0.64 0.02 0.04 0.00 0.01 0.23 0.13
7.6: 0.69 0.02 0.04 0.00 0.01 0.26 0.14
7.8: 0.77 0.02 0.05 0.00 0.01 0.35 0.10
8.0: 0.69 0.02 0.04 0.00 0.00 0.35 0.06
8.2: 0.60 0.01 0.04 0.00 0.00 0.32 0.03
8.4: 0.51 0.01 0.03 0.00 0.00 0.28 0.02
8.6: 0.54 0.02 0.03 0.00 0.00 0.30 0.02
8.8: 0.46 0.02 0.03 0.00 0.00 0.26 0.01
9.0: 0.43 0.02 0.03 0.00 0.00 0.24 0.01
9.2: 0.40 0.01 0.03 0.00 0.00 0.22 0.01
9.4: 0.43 0.01 0.04 0.00 0.01 0.24 0.01
9.6: 0.30 0.01 0.03 0.00 0.01 0.16 0.00

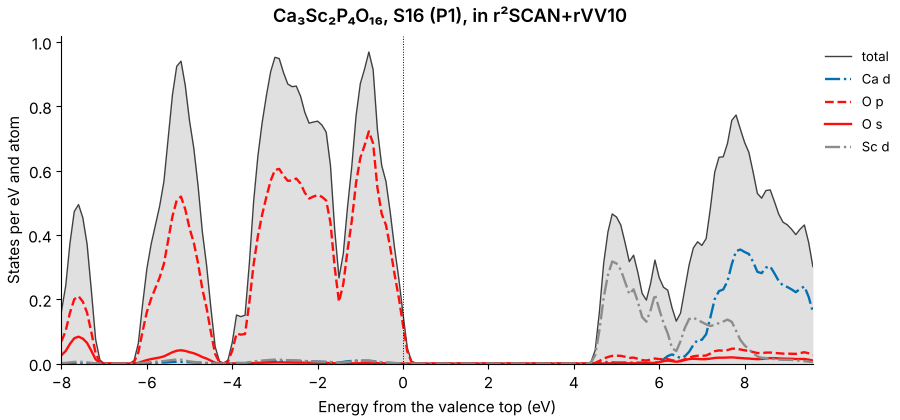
Density of states of S16, smeared by 0.1 eV. The gap on the k-mesh is 4.66 eV. The valence top has most weight on O p, and the conduction bottom on Sc d. No bands along a path were calculated for this cell of 50 atoms.

S19, an ordered state, has 50 atoms in the cell that was calculated.
Its relaxation, from the learned potential's structure, with the volume in Å³/atom, the pressure in GPa, the largest force in eV/Å and the energy in meV/atom above the last step's:
12.723 +0.58 0.268 +0.44
12.470 +2.06 0.271 +1.44
12.687 -0.12 0.038 0.00
Relaxed:
P1; a 5.076, b 8.318, c 15.072, α 93.7, β 91.3, γ 92.4
Ca 0.916 0.802 0.997
Ca 0.995 0.963 0.634
Ca 0.493 0.473 0.878
Ca 0.431 0.241 0.501
Ca 0.464 0.461 0.117
Ca 0.988 0.110 0.149
Sc 0.496 0.581 0.648
Sc 0.010 0.107 0.856
Sc 0.953 0.029 0.390
Sc 0.634 0.602 0.338
P 0.959 0.442 0.497
P 0.980 0.444 0.000
P 0.522 0.219 0.726
P 0.015 0.720 0.774
P 0.507 0.073 0.991
P 0.444 0.867 0.503
P 0.039 0.718 0.230
P 0.491 0.212 0.294
O 0.429 0.805 0.596
O 0.203 0.475 0.558
O 0.363 0.158 0.643
O 0.259 0.616 0.762
O 0.706 0.455 0.550
O 0.953 0.341 0.911
O 0.114 0.899 0.783
O 0.612 0.398 0.724
O 0.502 0.255 0.002
O 0.218 0.565 0.996
O 0.774 0.123 0.737
O 0.851 0.675 0.852
O 0.354 0.213 0.810
O 0.851 0.707 0.685
O 0.949 0.550 0.420
O 0.192 0.963 0.493
O 0.013 0.346 0.081
O 0.622 0.995 0.072
O 0.827 0.577 0.217
O 0.769 0.142 0.286
O 0.683 0.012 0.914
O 0.463 0.737 0.430
O 0.506 0.367 0.356
O 0.042 0.828 0.153
O 0.971 0.260 0.463
O 0.679 0.992 0.498
O 0.310 0.648 0.245
O 0.316 0.090 0.341
O 0.934 0.811 0.315
O 0.385 0.243 0.202
O 0.214 0.010 0.971
O 0.738 0.549 0.010
Ca has 5 to 8 O at 2.27–2.69 Å; Sc has 6 O at 1.97–2.31 Å; P has 4 O at 1.50–1.58 Å.
By those neighbours, the Ca polyhedra share corners, edges and faces with one another and form chains and sheets; the Sc polyhedra share corners with one another and form isolated groups; no two P share an anion. All the bonds between cations and anions together form a three-dimensional network.

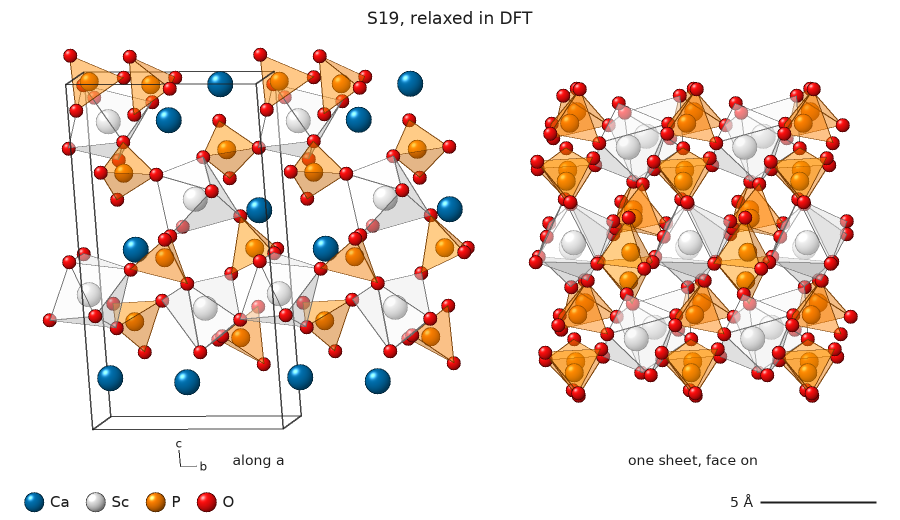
S19, relaxed in DFT, seen along a (left) and as one sheet, face on (right), with its conventional cell outlined. Polyhedra are drawn round Sc and P, and the bonds of Ca are left out.

Volume 12.69 Å³/atom. Energy +9.5 meV/atom above DFT's lowest, where the learned potential had +8.5 above its own lowest of these.
On the final k-mesh, 5×3×2, the largest force is 0.038 eV/Å.
The gap is 4.41 eV, and the smallest direct one 4.46 eV.
The valence top lies at k = (0.000, 0.000, 0.000) in the calculated cell's axes, and is 98% O p. Its inverse masses along x, y and z are 0.47, 0.05 and 0.00 per electron mass.
The conduction bottom lies at k = (-0.400, 0.333, 0.000) in the calculated cell's axes, and is 88% Sc d and 6% O p. Its inverse masses along x, y and z are 0.18, 0.09 and 0.01 per electron mass.
The relaxation and the bands in r²SCAN+rVV10 took 1898 s on 16 CPU cores (AMD EPYC).
In our DFT code, on that code's own k-mesh, r²SCAN without rVV10 gives a gap of 4.42 eV and the hybrid with 34.3% exact exchange 8.02 eV. That share is 1/ε∞, with ε∞ = 2.91 from r²SCAN's linear response for F1-1, since this one's own ε∞ wasn't calculated. Adding the shift gives 8.01 eV.
The density of states per eV and atom, smeared by 0.1 eV, against the energy in eV from the valence top. An orbital's share counts only what lies in the atoms' spheres. Energies with no states are left out. Columns: total, O p, P p, Ca d, Sc d.
-8.0: 0.24 0.10 0.00 0.00 0.00
-7.8: 0.30 0.13 0.00 0.00 0.00
-7.6: 0.24 0.10 0.00 0.00 0.00
-7.4: 0.22 0.09 0.00 0.00 0.00
-7.2: 0.17 0.07 0.00 0.00 0.00
-7.0: 0.02 0.01 0.00 0.00 0.00
-6.6: 0.04 0.02 0.00 0.00 0.00
-6.4: 0.17 0.09 0.01 0.00 0.00
-6.2: 0.23 0.13 0.02 0.00 0.00
-6.0: 0.43 0.24 0.04 0.00 0.01
-5.8: 0.57 0.31 0.05 0.00 0.01
-5.6: 0.63 0.35 0.06 0.00 0.01
-5.4: 0.73 0.41 0.06 0.00 0.01
-5.2: 0.67 0.37 0.06 0.00 0.01
-5.0: 0.52 0.29 0.05 0.00 0.00
-4.8: 0.42 0.24 0.04 0.00 0.00
-4.6: 0.26 0.14 0.02 0.00 0.00
-4.4: 0.13 0.07 0.01 0.00 0.00
-4.2: 0.08 0.05 0.00 0.00 0.00
-4.0: 0.22 0.13 0.00 0.00 0.00
-3.8: 0.38 0.23 0.00 0.00 0.01
-3.6: 0.50 0.31 0.00 0.00 0.01
-3.4: 0.59 0.37 0.00 0.00 0.01
-3.2: 0.80 0.51 0.00 0.01 0.01
-3.0: 0.91 0.59 0.00 0.01 0.01
-2.8: 0.82 0.53 0.00 0.01 0.01
-2.6: 0.80 0.53 0.00 0.01 0.01
-2.4: 0.73 0.50 0.00 0.01 0.01
-2.2: 0.82 0.57 0.00 0.01 0.01
-2.0: 0.71 0.50 0.00 0.01 0.01
-1.8: 0.56 0.40 0.00 0.01 0.01
-1.6: 0.63 0.45 0.00 0.01 0.01
-1.4: 0.62 0.46 0.00 0.01 0.01
-1.2: 0.63 0.47 0.00 0.01 0.01
-1.0: 0.67 0.50 0.00 0.01 0.01
-0.8: 0.71 0.53 0.00 0.01 0.01
-0.6: 0.78 0.59 0.00 0.01 0.01
-0.4: 0.50 0.38 0.00 0.00 0.00
-0.2: 0.22 0.17 0.00 0.00 0.00
0.0: 0.08 0.06 0.00 0.00 0.00
0.2: 0.01 0.00 0.00 0.00 0.00
4.2: 0.01 0.00 0.00 0.00 0.00
4.4: 0.16 0.01 0.00 0.00 0.11
4.6: 0.28 0.01 0.00 0.00 0.19
4.8: 0.15 0.01 0.00 0.00 0.10
5.0: 0.27 0.01 0.00 0.00 0.18
5.2: 0.78 0.04 0.00 0.01 0.53
5.4: 0.61 0.04 0.00 0.01 0.42
5.6: 0.13 0.01 0.00 0.00 0.09
5.8: 0.01 0.00 0.00 0.00 0.00
6.0: 0.06 0.00 0.00 0.00 0.02
6.2: 0.18 0.01 0.00 0.01 0.08
6.4: 0.26 0.01 0.00 0.02 0.11
6.6: 0.40 0.02 0.00 0.05 0.17
6.8: 0.47 0.03 0.00 0.10 0.17
7.0: 0.51 0.03 0.00 0.13 0.16
7.2: 0.53 0.04 0.00 0.16 0.15
7.4: 0.52 0.03 0.00 0.20 0.10
7.6: 0.57 0.04 0.00 0.25 0.08
7.8: 0.54 0.03 0.00 0.27 0.04
8.0: 0.58 0.04 0.00 0.30 0.03
8.2: 0.64 0.04 0.01 0.35 0.03
8.4: 0.62 0.04 0.01 0.36 0.02
8.6: 0.60 0.04 0.01 0.35 0.01
8.8: 0.50 0.03 0.01 0.29 0.01
9.0: 0.53 0.04 0.01 0.31 0.01
9.2: 0.42 0.03 0.01 0.23 0.01

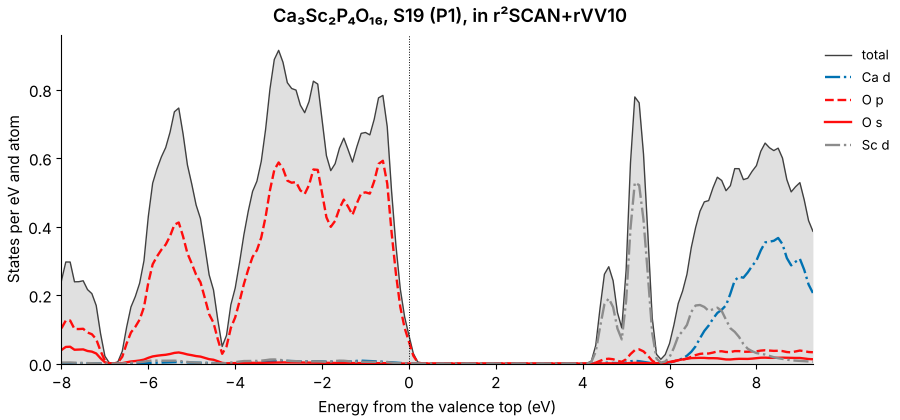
Density of states of S19, smeared by 0.1 eV. The gap on the k-mesh is 4.41 eV. The valence top has most weight on O p, and the conduction bottom on Sc d. No bands along a path were calculated for this cell of 50 atoms.

S20, an ordered state, has 50 atoms in the cell that was calculated.
Its relaxation, from the learned potential's structure, with the volume in Å³/atom, the pressure in GPa, the largest force in eV/Å and the energy in meV/atom above the last step's:
13.031 +0.54 0.292 +0.53
12.772 +1.81 0.295 +1.14
12.975 -0.15 0.026 +0.01
12.961 +0.01 0.028 0.00
Relaxed:
P1; a 5.062, b 8.505, c 15.081, α 90.6, β 92.4, γ 92.6
Ca 0.972 0.755 0.995
Ca 0.987 0.954 0.632
Ca 0.515 0.469 0.873
Ca 0.421 0.241 0.527
Ca 0.471 0.551 0.125
Ca 0.902 0.077 0.385
Sc 0.489 0.583 0.646
Sc 0.009 0.079 0.859
Sc 0.928 0.119 0.152
Sc 0.651 0.644 0.332
P 0.949 0.453 0.500
P 0.993 0.395 0.002
P 0.507 0.206 0.738
P 0.022 0.708 0.775
P 0.514 0.957 0.998
P 0.440 0.881 0.506
P 0.052 0.771 0.225
P 0.452 0.253 0.289
O 0.400 0.799 0.595
O 0.186 0.501 0.562
O 0.325 0.140 0.662
O 0.273 0.614 0.764
O 0.690 0.470 0.549
O 0.922 0.292 0.920
O 0.107 0.883 0.787
O 0.584 0.381 0.722
O 0.706 0.955 0.921
O 0.222 0.516 0.986
O 0.762 0.114 0.745
O 0.871 0.646 0.854
O 0.363 0.204 0.826
O 0.848 0.699 0.688
O 0.926 0.546 0.414
O 0.194 0.976 0.489
O 0.080 0.305 0.085
O 0.615 0.084 0.065
O 0.875 0.622 0.204
O 0.503 0.221 0.386
O 0.511 0.790 0.037
O 0.492 0.767 0.430
O 0.475 0.430 0.269
O 0.029 0.885 0.146
O 0.985 0.278 0.481
O 0.677 0.001 0.519
O 0.342 0.731 0.240
O 0.178 0.180 0.260
O 0.927 0.840 0.308
O 0.665 0.165 0.241
O 0.227 0.989 0.968
O 0.751 0.493 0.018
Ca has 6 to 8 O at 2.19–2.78 Å (uncounted ones from 2.86); Sc has 5 or 6 O at 1.98–2.29 Å; P has 4 O at 1.51–1.55 Å.
By those neighbours, the Ca polyhedra share corners and edges with one another and form chains; no two Sc share an anion; no two P share an anion. All the bonds between cations and anions together form a three-dimensional network.

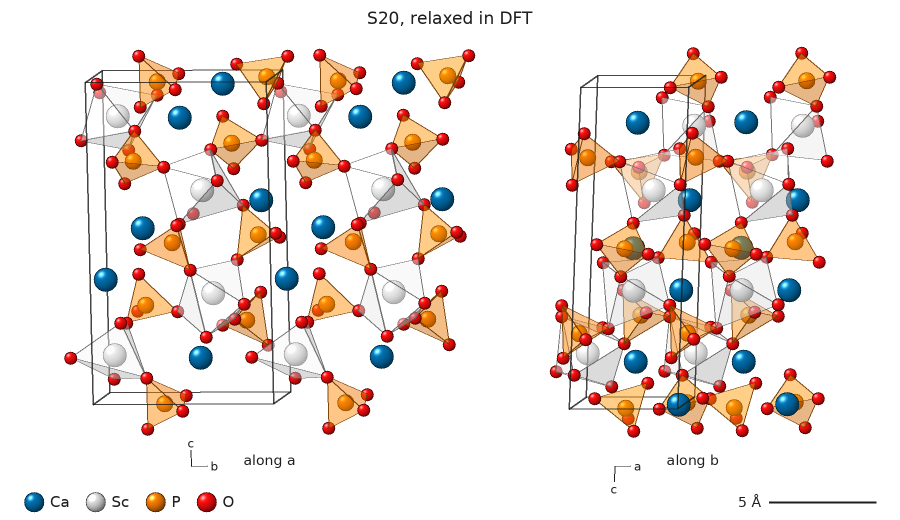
S20, relaxed in DFT, seen along a (left) and along b (right), with its conventional cell outlined. Polyhedra are drawn round Sc and P, and the bonds of Ca are left out.

Volume 12.96 Å³/atom. Energy +10.7 meV/atom above DFT's lowest, where the learned potential had +8.7 above its own lowest of these.
On the final k-mesh, 5×3×2, the largest force is 0.032 eV/Å.
The gap is 5.06 eV, and direct.
The valence top lies at k = (0.000, 0.000, 0.500) in the calculated cell's axes, and is 98% O p. Its inverse masses along x, y and z are 0.90, 0.08 and 0.02 per electron mass.
The conduction bottom lies at k = (0.000, 0.000, 0.500) in the calculated cell's axes, and is 91% Sc d and 6% O p. Its inverse masses along x, y and z are 0.06, 0.07 and 0.02 per electron mass.
The relaxation and the bands in r²SCAN+rVV10 took 3457 s on 16 CPU cores (AMD EPYC).
In our DFT code, on that code's own k-mesh, r²SCAN without rVV10 gives a gap of 5.08 eV and the hybrid with 34.3% exact exchange 8.66 eV. That share is 1/ε∞, with ε∞ = 2.91 from r²SCAN's linear response for F1-1, since this one's own ε∞ wasn't calculated. Adding the shift gives 8.64 eV.
The density of states per eV and atom, smeared by 0.1 eV, against the energy in eV from the valence top. An orbital's share counts only what lies in the atoms' spheres. Energies with no states are left out. Columns: total, O s, O p, P s, P p, Ca d, Sc d.
-8.0: 0.12 0.02 0.05 0.02 0.00 0.00 0.00
-7.8: 0.32 0.05 0.13 0.05 0.00 0.00 0.00
-7.6: 0.48 0.08 0.21 0.07 0.00 0.00 0.01
-7.4: 0.43 0.07 0.18 0.06 0.00 0.00 0.01
-7.2: 0.21 0.04 0.09 0.03 0.00 0.00 0.00
-7.0: 0.02 0.00 0.01 0.00 0.00 0.00 0.00
-6.0: 0.06 0.00 0.04 0.00 0.01 0.00 0.00
-5.8: 0.34 0.01 0.19 0.00 0.03 0.00 0.00
-5.6: 0.71 0.03 0.39 0.00 0.06 0.00 0.01
-5.4: 0.86 0.04 0.47 0.00 0.08 0.00 0.01
-5.2: 0.84 0.04 0.47 0.00 0.07 0.01 0.01
-5.0: 0.78 0.04 0.43 0.00 0.07 0.00 0.01
-4.8: 0.63 0.03 0.36 0.00 0.06 0.00 0.01
-4.6: 0.42 0.02 0.23 0.00 0.04 0.00 0.00
-4.4: 0.14 0.01 0.08 0.00 0.01 0.00 0.00
-4.2: 0.01 0.00 0.01 0.00 0.00 0.00 0.00
-3.8: 0.01 0.00 0.00 0.00 0.00 0.00 0.00
-3.6: 0.19 0.00 0.12 0.00 0.00 0.00 0.00
-3.4: 0.51 0.00 0.31 0.00 0.00 0.00 0.01
-3.2: 0.74 0.00 0.46 0.00 0.00 0.00 0.01
-3.0: 1.01 0.00 0.63 0.00 0.00 0.01 0.01
-2.8: 0.97 0.00 0.62 0.00 0.00 0.01 0.01
-2.6: 0.84 0.00 0.55 0.00 0.00 0.01 0.01
-2.4: 0.78 0.00 0.52 0.00 0.00 0.01 0.01
-2.2: 0.81 0.00 0.55 0.00 0.00 0.01 0.01
-2.0: 0.92 0.00 0.64 0.00 0.00 0.01 0.01
-1.8: 0.80 0.00 0.56 0.00 0.00 0.01 0.01
-1.6: 0.38 0.00 0.27 0.00 0.00 0.00 0.00
-1.4: 0.35 0.00 0.25 0.00 0.00 0.00 0.01
-1.2: 0.54 0.00 0.39 0.00 0.00 0.01 0.01
-1.0: 0.74 0.00 0.54 0.00 0.00 0.01 0.01
-0.8: 0.90 0.00 0.67 0.00 0.00 0.01 0.01
-0.6: 0.96 0.00 0.72 0.00 0.00 0.01 0.01
-0.4: 0.65 0.00 0.49 0.00 0.00 0.00 0.00
-0.2: 0.51 0.00 0.39 0.00 0.00 0.00 0.00
0.0: 0.18 0.00 0.14 0.00 0.00 0.00 0.00
0.2: 0.01 0.00 0.00 0.00 0.00 0.00 0.00
5.0: 0.14 0.00 0.01 0.00 0.00 0.00 0.09
5.2: 0.51 0.00 0.03 0.00 0.00 0.01 0.33
5.4: 0.69 0.00 0.03 0.00 0.00 0.01 0.47
5.6: 0.76 0.00 0.04 0.00 0.00 0.01 0.51
5.8: 0.32 0.00 0.02 0.00 0.00 0.01 0.20
6.0: 0.20 0.00 0.01 0.00 0.00 0.01 0.10
6.2: 0.21 0.01 0.01 0.00 0.00 0.01 0.10
6.4: 0.13 0.01 0.01 0.00 0.00 0.01 0.05
6.6: 0.10 0.01 0.01 0.00 0.00 0.02 0.03
6.8: 0.24 0.01 0.02 0.00 0.00 0.05 0.06
7.0: 0.43 0.02 0.03 0.00 0.00 0.10 0.14
7.2: 0.50 0.02 0.03 0.00 0.00 0.12 0.16
7.4: 0.54 0.02 0.03 0.00 0.00 0.14 0.15
7.6: 0.59 0.02 0.04 0.00 0.01 0.19 0.14
7.8: 0.56 0.01 0.04 0.00 0.00 0.23 0.10
8.0: 0.54 0.01 0.04 0.00 0.00 0.26 0.04
8.2: 0.63 0.02 0.04 0.00 0.00 0.33 0.03
8.4: 0.58 0.02 0.04 0.00 0.00 0.31 0.03
8.6: 0.62 0.02 0.04 0.00 0.01 0.35 0.02
8.8: 0.58 0.02 0.04 0.00 0.01 0.34 0.02
9.0: 0.57 0.02 0.04 0.00 0.01 0.33 0.01
9.2: 0.52 0.02 0.04 0.00 0.01 0.30 0.01
9.4: 0.37 0.01 0.03 0.00 0.00 0.19 0.01
9.6: 0.27 0.01 0.03 0.00 0.00 0.12 0.00

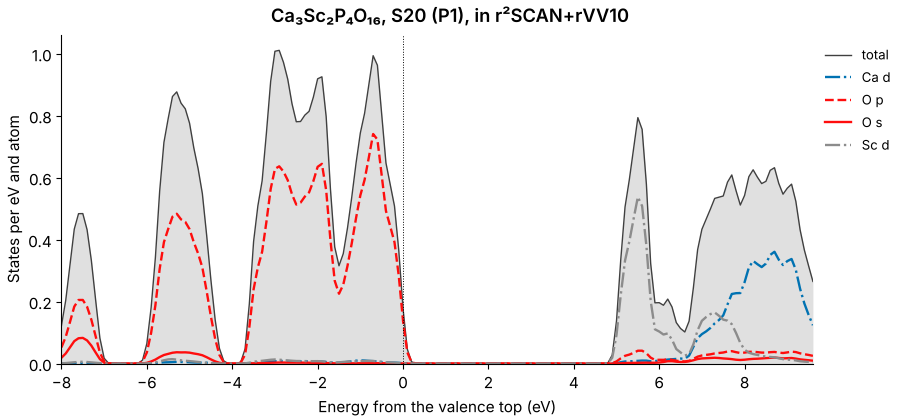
Density of states of S20, smeared by 0.1 eV. The gap on the k-mesh is 5.06 eV. The valence top has most weight on O p, and the conduction bottom on Sc d. No bands along a path were calculated for this cell of 50 atoms.

S23, an ordered state, has 50 atoms in the cell that was calculated.
Its relaxation, from the learned potential's structure, with the volume in Å³/atom, the pressure in GPa, the largest force in eV/Å and the energy in meV/atom above the last step's:
12.828 +0.54 0.304 +0.54
12.573 +1.89 0.292 +1.07
12.757 -0.07 0.035 0.00
Relaxed:
P1; a 8.721, b 9.014, c 9.979, α 104.0, β 107.6, γ 111.6
Ca 0.443 0.988 0.049
Ca 0.854 0.359 0.998
Ca 0.563 0.038 0.537
Ca 0.836 0.397 0.457
Ca 0.751 0.710 0.013
Ca 0.356 0.588 0.107
Sc 0.627 0.657 0.483
Sc 0.188 0.101 0.504
Sc 0.281 0.581 0.679
Sc 0.084 0.084 0.001
P 0.560 0.374 0.146
P 0.063 0.325 0.758
P 0.603 0.436 0.698
P 0.713 0.943 0.302
P 0.186 0.372 0.325
P 0.085 0.847 0.688
P 0.147 0.825 0.197
P 0.623 0.914 0.792
O 0.764 0.493 0.848
O 0.666 0.484 0.578
O 0.610 0.838 0.127
O 0.675 0.099 0.336
O 0.192 0.526 0.844
O 0.666 0.500 0.317
O 0.151 0.278 0.653
O 0.540 0.479 0.049
O 0.470 0.833 0.841
O 0.064 0.925 0.119
O 0.255 0.934 0.371
O 0.661 0.094 0.803
O 0.345 0.523 0.324
O 0.254 0.260 0.388
O 0.154 0.929 0.865
O 0.892 0.824 0.613
O 0.797 0.913 0.890
O 0.987 0.651 0.160
O 0.540 0.794 0.620
O 0.279 0.801 0.134
O 0.040 0.269 0.156
O 0.115 0.451 0.434
O 0.083 0.669 0.641
O 0.213 0.968 0.641
O 0.477 0.240 0.630
O 0.503 0.539 0.737
O 0.072 0.257 0.886
O 0.666 0.277 0.114
O 0.869 0.279 0.657
O 0.370 0.234 0.117
O 0.912 0.987 0.358
O 0.614 0.826 0.372
Ca has 5 to 7 O at 2.24–2.63 Å; Sc has 6 O at 2.00–2.45 Å; P has 4 O at 1.51–1.56 Å.
By those neighbours, the Ca polyhedra share corners and edges with one another and form sheets; the Sc polyhedra share corners with one another and form isolated groups; no two P share an anion. All the bonds between cations and anions together form a three-dimensional network.

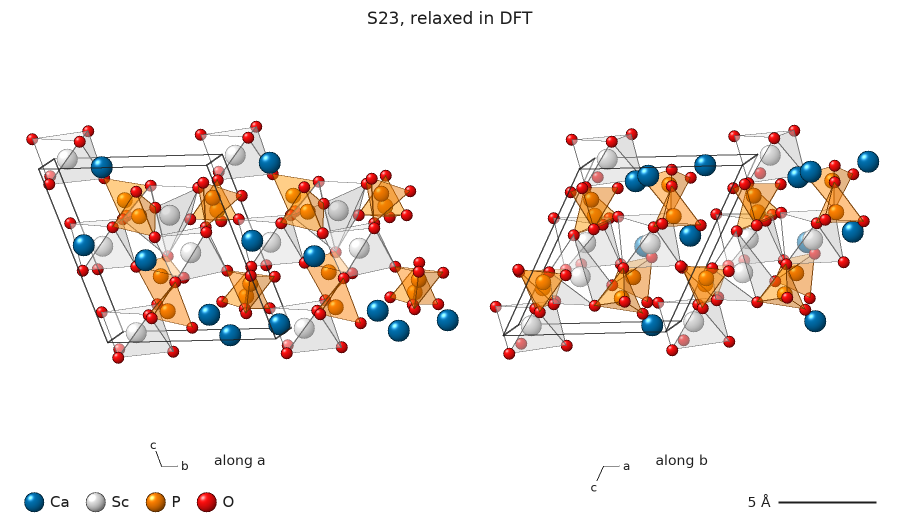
S23, relaxed in DFT, seen along a (left) and along b (right), with its conventional cell outlined. Polyhedra are drawn round Sc and P, and the bonds of Ca are left out.

Volume 12.76 Å³/atom. Energy +11.3 meV/atom above DFT's lowest, where the learned potential had +9.5 above its own lowest of these.
On the final k-mesh, 3×3×3, the largest force is 0.036 eV/Å.
The gap is 4.57 eV, and the smallest direct one 4.58 eV.
The valence top lies at k = (-0.333, 0.333, 0.000) in the calculated cell's axes, and is 99% O p. Its inverse masses along x, y and z are 0.10, 0.29 and 0.28 per electron mass.
The conduction bottom lies at k = (0.000, 0.000, 0.000) in the calculated cell's axes, and is 86% Sc d, 7% O p and 4% Ca d. Its inverse masses along x, y and z are 0.03, 0.06 and 0.07 per electron mass.
The relaxation and the bands in r²SCAN+rVV10 took 2579 s on 16 CPU cores (AMD EPYC).
In our DFT code, on that code's own k-mesh, r²SCAN without rVV10 gives a gap of 4.60 eV and the hybrid with 34.3% exact exchange 8.20 eV. That share is 1/ε∞, with ε∞ = 2.91 from r²SCAN's linear response for F1-1, since this one's own ε∞ wasn't calculated. Adding the shift gives 8.17 eV.
The density of states per eV and atom, smeared by 0.1 eV, against the energy in eV from the valence top. An orbital's share counts only what lies in the atoms' spheres. Energies with no states are left out. Columns: total, O s, O p, P s, P p, Ca d, Sc d.
-8.0: 0.18 0.03 0.08 0.03 0.00 0.00 0.00
-7.8: 0.41 0.07 0.17 0.06 0.00 0.00 0.00
-7.6: 0.47 0.08 0.20 0.07 0.00 0.00 0.01
-7.4: 0.38 0.07 0.16 0.06 0.00 0.00 0.00
-7.2: 0.11 0.02 0.05 0.02 0.00 0.00 0.00
-6.2: 0.02 0.00 0.01 0.00 0.00 0.00 0.00
-6.0: 0.27 0.01 0.15 0.00 0.02 0.00 0.00
-5.8: 0.44 0.02 0.24 0.00 0.04 0.00 0.01
-5.6: 0.58 0.02 0.32 0.00 0.05 0.00 0.01
-5.4: 0.77 0.03 0.42 0.00 0.07 0.00 0.01
-5.2: 0.93 0.04 0.51 0.00 0.08 0.01 0.01
-5.0: 0.78 0.04 0.43 0.00 0.07 0.00 0.01
-4.8: 0.60 0.03 0.34 0.00 0.05 0.00 0.00
-4.6: 0.35 0.02 0.20 0.00 0.03 0.00 0.00
-4.4: 0.06 0.00 0.04 0.00 0.01 0.00 0.00
-3.8: 0.13 0.00 0.08 0.00 0.00 0.00 0.00
-3.6: 0.33 0.00 0.20 0.00 0.00 0.00 0.00
-3.4: 0.61 0.00 0.37 0.00 0.00 0.00 0.01
-3.2: 0.84 0.00 0.52 0.00 0.00 0.01 0.01
-3.0: 0.91 0.00 0.57 0.00 0.00 0.01 0.01
-2.8: 0.88 0.00 0.57 0.00 0.00 0.01 0.01
-2.6: 0.87 0.00 0.57 0.00 0.00 0.01 0.01
-2.4: 0.84 0.00 0.57 0.00 0.00 0.01 0.01
-2.2: 0.77 0.00 0.53 0.00 0.00 0.01 0.01
-2.0: 0.80 0.00 0.56 0.00 0.00 0.01 0.01
-1.8: 0.68 0.00 0.48 0.00 0.00 0.00 0.01
-1.6: 0.42 0.00 0.30 0.00 0.00 0.00 0.00
-1.4: 0.39 0.00 0.28 0.00 0.00 0.01 0.01
-1.2: 0.54 0.00 0.39 0.00 0.00 0.01 0.01
-1.0: 0.88 0.00 0.65 0.00 0.00 0.01 0.01
-0.8: 1.00 0.00 0.75 0.00 0.00 0.01 0.01
-0.6: 0.79 0.00 0.60 0.00 0.00 0.01 0.01
-0.4: 0.56 0.00 0.43 0.00 0.00 0.00 0.00
-0.2: 0.39 0.00 0.30 0.00 0.00 0.00 0.00
0.0: 0.15 0.00 0.11 0.00 0.00 0.00 0.00
0.2: 0.01 0.00 0.01 0.00 0.00 0.00 0.00
4.4: 0.03 0.00 0.00 0.00 0.00 0.00 0.02
4.6: 0.17 0.00 0.01 0.00 0.00 0.00 0.11
4.8: 0.23 0.00 0.01 0.00 0.00 0.00 0.15
5.0: 0.43 0.00 0.02 0.00 0.00 0.00 0.29
5.2: 0.35 0.00 0.02 0.00 0.00 0.00 0.24
5.4: 0.42 0.00 0.02 0.00 0.00 0.00 0.28
5.6: 0.38 0.00 0.02 0.00 0.00 0.00 0.26
5.8: 0.41 0.00 0.02 0.00 0.00 0.01 0.28
6.0: 0.21 0.00 0.01 0.00 0.00 0.01 0.13
6.2: 0.13 0.01 0.01 0.00 0.00 0.03 0.02
6.4: 0.06 0.00 0.00 0.00 0.00 0.01 0.01
6.6: 0.18 0.01 0.01 0.00 0.00 0.02 0.09
6.8: 0.37 0.02 0.02 0.00 0.00 0.04 0.18
7.0: 0.35 0.01 0.02 0.00 0.00 0.07 0.12
7.2: 0.42 0.01 0.03 0.00 0.00 0.13 0.09
7.4: 0.65 0.02 0.04 0.00 0.01 0.22 0.13
7.6: 0.71 0.02 0.04 0.00 0.01 0.27 0.14
7.8: 0.80 0.02 0.05 0.00 0.01 0.35 0.12
8.0: 0.73 0.02 0.04 0.00 0.01 0.37 0.06
8.2: 0.57 0.01 0.04 0.00 0.00 0.30 0.03
8.4: 0.51 0.01 0.03 0.00 0.00 0.28 0.02
8.6: 0.52 0.01 0.03 0.00 0.00 0.30 0.01
8.8: 0.54 0.02 0.04 0.00 0.00 0.31 0.01
9.0: 0.45 0.02 0.03 0.00 0.00 0.25 0.01
9.2: 0.43 0.02 0.03 0.00 0.01 0.23 0.01
9.4: 0.38 0.01 0.03 0.00 0.01 0.20 0.01
9.6: 0.29 0.01 0.03 0.00 0.01 0.14 0.00

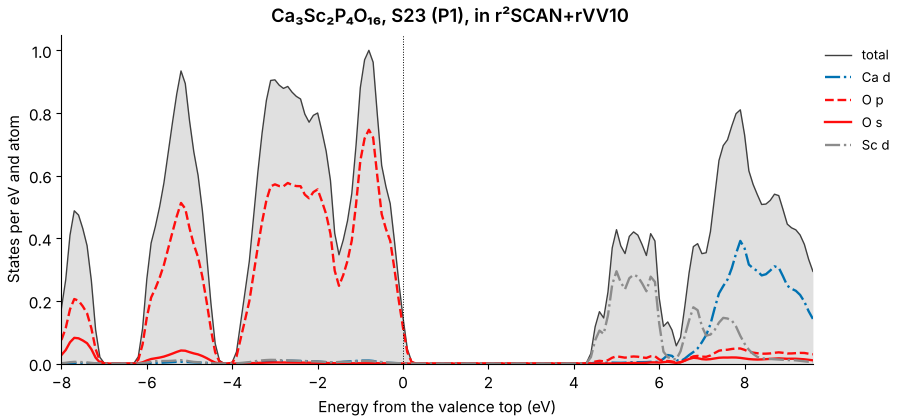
Density of states of S23, smeared by 0.1 eV. The gap on the k-mesh is 4.57 eV. The valence top has most weight on O p, and the conduction bottom on Sc d. No bands along a path were calculated for this cell of 50 atoms.

S25, an ordered state, has 50 atoms in the cell that was calculated.
Its relaxation, from the learned potential's structure, with the volume in Å³/atom, the pressure in GPa, the largest force in eV/Å and the energy in meV/atom above the last step's:
13.069 +0.53 0.270 +0.49
12.809 +1.93 0.275 +1.33
13.025 -0.13 0.032 +0.05
13.009 -0.06 0.043 +0.03
13.000 +0.06 0.037 0.00
Relaxed:
P1; a 5.075, b 8.540, c 15.095, α 83.6, β 88.6, γ 90.0
Ca 0.558 0.570 0.106
Ca 0.069 0.961 0.366
Ca 0.063 0.736 0.960
Ca 0.541 0.245 0.475
Ca 0.606 0.446 0.858
Ca 0.004 0.076 0.606
Sc 0.569 0.598 0.352
Sc 0.233 0.123 0.169
Sc 0.005 0.099 0.859
Sc 0.268 0.635 0.671
P 0.066 0.481 0.494
P 0.097 0.387 0.986
P 0.640 0.240 0.265
P 0.068 0.718 0.206
P 0.529 0.963 0.999
P 0.508 0.884 0.492
P 0.842 0.759 0.764
P 0.478 0.239 0.715
O 0.470 0.809 0.405
O 0.903 0.588 0.428
O 0.923 0.178 0.261
O 0.787 0.658 0.232
O 0.360 0.490 0.463
O 0.100 0.271 0.069
O 0.081 0.892 0.223
O 0.625 0.359 0.333
O 0.449 0.000 0.092
O 0.843 0.486 0.984
O 0.446 0.102 0.294
O 0.124 0.691 0.109
O 0.538 0.309 0.174
O 0.271 0.622 0.263
O 0.040 0.533 0.587
O 0.768 0.978 0.485
O 0.121 0.309 0.898
O 0.286 0.975 0.938
O 0.000 0.607 0.793
O 0.217 0.148 0.736
O 0.628 0.792 0.004
O 0.482 0.767 0.575
O 0.430 0.418 0.712
O 0.885 0.878 0.831
O 0.990 0.305 0.498
O 0.291 0.013 0.494
O 0.551 0.712 0.763
O 0.584 0.189 0.627
O 0.972 0.822 0.673
O 0.677 0.206 0.790
O 0.742 0.080 0.962
O 0.328 0.505 0.979
Ca has 6 or 7 O at 2.27–2.75 Å (uncounted ones from 2.83); Sc has 6 O at 1.96–2.26 Å; P has 4 O at 1.51–1.56 Å.
By those neighbours, the Ca polyhedra share corners, edges and faces with one another and form chains; no two Sc share an anion; no two P share an anion. All the bonds between cations and anions together form a three-dimensional network.

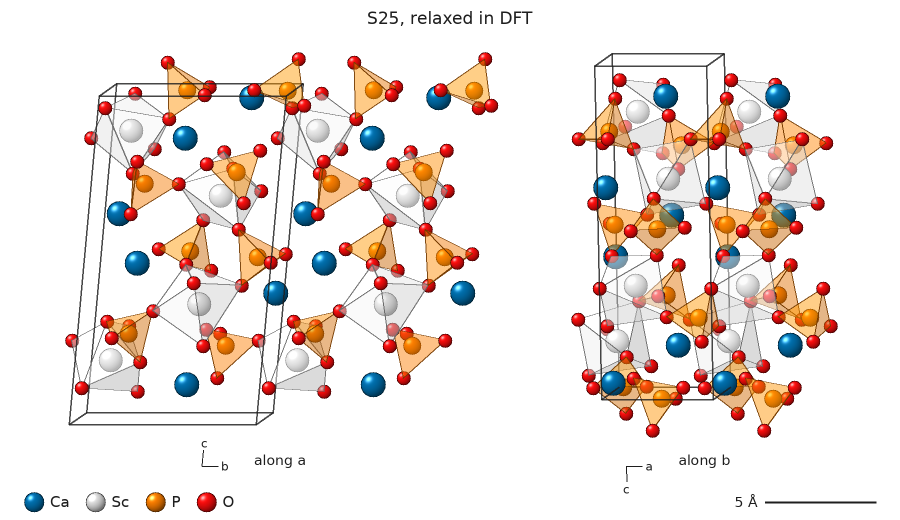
S25, relaxed in DFT, seen along a (left) and along b (right), with its conventional cell outlined. Polyhedra are drawn round Sc and P, and the bonds of Ca are left out.

Volume 13.00 Å³/atom. Energy +12.3 meV/atom above DFT's lowest, where the learned potential had +9.7 above its own lowest of these.
On the final k-mesh, 5×3×2, the largest force is 0.035 eV/Å.
The gap is 5.33 eV, and the smallest direct one 5.34 eV.
The valence top lies at k = (0.000, 0.000, 0.000) in the calculated cell's axes, and is 98% O p. Its inverse masses along x, y and z are 0.57, 0.34 and 0.04 per electron mass.
The conduction bottom lies at k = (0.000, 0.333, 0.000) in the calculated cell's axes, and is 84% Sc d, 6% O p and 4% Ca d. Its inverse masses along x, y and z are 0.14, 0.01 and 0.06 per electron mass.
The relaxation and the bands in r²SCAN+rVV10 took 3704 s on 16 CPU cores (AMD EPYC).
In our DFT code, on that code's own k-mesh, r²SCAN without rVV10 gives a gap of 5.35 eV and the hybrid with 34.3% exact exchange 8.78 eV. That share is 1/ε∞, with ε∞ = 2.91 from r²SCAN's linear response for F1-1, since this one's own ε∞ wasn't calculated. Adding the shift gives 8.76 eV.
The density of states per eV and atom, smeared by 0.1 eV, against the energy in eV from the valence top. An orbital's share counts only what lies in the atoms' spheres. Energies with no states are left out. Columns: total, O s, O p, P s, P p, Ca d, Sc d.
-8.0: 0.12 0.02 0.05 0.02 0.00 0.00 0.00
-7.8: 0.32 0.05 0.13 0.05 0.00 0.00 0.00
-7.6: 0.42 0.07 0.18 0.06 0.00 0.00 0.00
-7.4: 0.37 0.06 0.16 0.05 0.00 0.00 0.00
-7.2: 0.34 0.06 0.15 0.05 0.00 0.00 0.00
-7.0: 0.03 0.01 0.01 0.00 0.00 0.00 0.00
-6.0: 0.02 0.00 0.01 0.00 0.00 0.00 0.00
-5.8: 0.27 0.01 0.15 0.00 0.02 0.00 0.00
-5.6: 0.72 0.03 0.39 0.00 0.06 0.00 0.01
-5.4: 0.89 0.04 0.49 0.00 0.08 0.01 0.01
-5.2: 0.81 0.03 0.45 0.00 0.07 0.00 0.01
-5.0: 0.74 0.03 0.42 0.00 0.07 0.00 0.01
-4.8: 0.67 0.03 0.38 0.00 0.06 0.00 0.01
-4.6: 0.53 0.03 0.30 0.00 0.05 0.00 0.00
-4.4: 0.15 0.01 0.08 0.00 0.01 0.00 0.00
-3.6: 0.10 0.00 0.06 0.00 0.00 0.00 0.00
-3.4: 0.49 0.00 0.30 0.00 0.00 0.00 0.01
-3.2: 0.79 0.00 0.49 0.00 0.00 0.01 0.01
-3.0: 0.90 0.00 0.56 0.00 0.00 0.01 0.01
-2.8: 0.95 0.00 0.60 0.00 0.00 0.01 0.01
-2.6: 0.89 0.00 0.58 0.00 0.00 0.01 0.01
-2.4: 0.87 0.00 0.58 0.00 0.00 0.01 0.01
-2.2: 0.82 0.00 0.56 0.00 0.00 0.01 0.01
-2.0: 0.83 0.00 0.57 0.00 0.00 0.01 0.01
-1.8: 0.68 0.00 0.47 0.00 0.00 0.00 0.01
-1.6: 0.56 0.00 0.39 0.00 0.00 0.00 0.01
-1.4: 0.37 0.00 0.27 0.00 0.00 0.00 0.01
-1.2: 0.58 0.00 0.42 0.00 0.00 0.01 0.01
-1.0: 0.74 0.00 0.54 0.00 0.00 0.01 0.01
-0.8: 0.94 0.00 0.70 0.00 0.00 0.01 0.01
-0.6: 0.86 0.00 0.65 0.00 0.00 0.01 0.01
-0.4: 0.58 0.00 0.44 0.00 0.00 0.00 0.00
-0.2: 0.59 0.00 0.45 0.00 0.00 0.00 0.00
0.0: 0.25 0.00 0.19 0.00 0.00 0.00 0.00
0.2: 0.01 0.00 0.00 0.00 0.00 0.00 0.00
5.2: 0.08 0.00 0.00 0.00 0.00 0.00 0.05
5.4: 0.60 0.00 0.03 0.00 0.00 0.01 0.39
5.6: 0.90 0.00 0.05 0.00 0.01 0.01 0.60
5.8: 0.68 0.00 0.04 0.00 0.00 0.01 0.46
6.0: 0.14 0.00 0.01 0.00 0.00 0.00 0.09
6.2: 0.03 0.00 0.00 0.00 0.00 0.00 0.00
6.4: 0.10 0.01 0.01 0.00 0.00 0.01 0.03
6.6: 0.34 0.01 0.02 0.00 0.00 0.04 0.14
6.8: 0.30 0.01 0.02 0.00 0.00 0.07 0.08
7.0: 0.30 0.01 0.02 0.00 0.00 0.09 0.07
7.2: 0.52 0.02 0.03 0.00 0.00 0.16 0.11
7.4: 0.74 0.02 0.04 0.01 0.01 0.26 0.16
7.6: 0.78 0.02 0.05 0.01 0.01 0.28 0.18
7.8: 0.74 0.02 0.05 0.00 0.01 0.28 0.17
8.0: 0.69 0.02 0.04 0.00 0.01 0.31 0.11
8.2: 0.61 0.01 0.04 0.00 0.00 0.32 0.05
8.4: 0.60 0.01 0.04 0.00 0.00 0.33 0.03
8.6: 0.53 0.02 0.03 0.00 0.00 0.30 0.02
8.8: 0.42 0.02 0.03 0.00 0.00 0.22 0.02
9.0: 0.43 0.02 0.03 0.00 0.01 0.22 0.01
9.2: 0.42 0.02 0.03 0.00 0.01 0.22 0.01
9.4: 0.33 0.01 0.03 0.00 0.00 0.18 0.01
9.6: 0.34 0.01 0.03 0.00 0.01 0.18 0.01

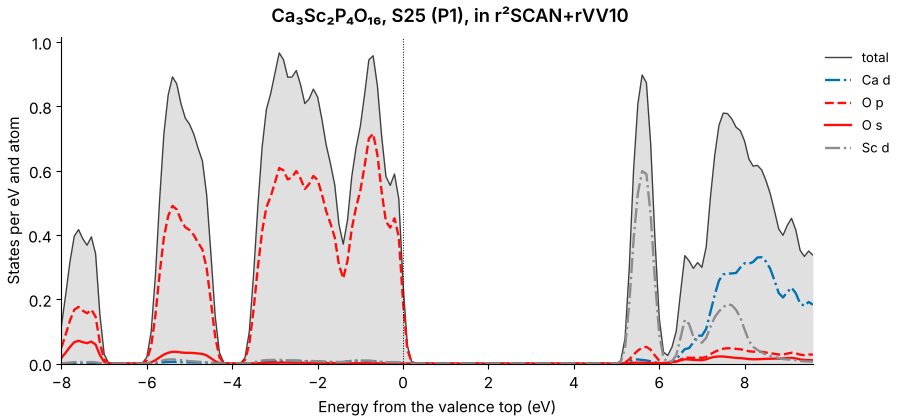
Density of states of S25, smeared by 0.1 eV. The gap on the k-mesh is 5.33 eV. The valence top has most weight on O p, and the conduction bottom on Sc d. No bands along a path were calculated for this cell of 50 atoms.

S521, an ordered state, has 25 atoms in the cell that was calculated.
Relaxed:
P1; a 5.234, b 8.459, c 8.727, α 114.8, β 90.8, γ 103.9
Ca 0.908 0.976 0.723
Ca 0.482 0.181 0.622
Ca 0.840 0.508 0.159
Sc 0.307 0.342 0.311
Sc 0.880 0.750 0.954
P 0.487 0.048 0.978
P 0.963 0.968 0.383
P 0.266 0.444 0.940
P 0.800 0.535 0.510
O 0.122 0.133 0.358
O 0.575 0.221 0.147
O 0.142 0.268 0.783
O 0.595 0.371 0.508
O 0.560 0.100 0.832
O 0.875 0.806 0.205
O 0.884 0.682 0.691
O 0.232 0.411 0.103
O 0.184 0.971 0.963
O 0.730 0.006 0.480
O 0.116 0.585 0.959
O 0.637 0.590 0.400
O 0.564 0.510 0.928
O 0.038 0.488 0.419
O 0.636 0.908 0.964
O 0.143 0.923 0.490
Ca has 5 or 7 O at 2.19–2.73 Å (uncounted ones from 2.78); Sc has 6 O at 2.00–2.21 Å; P has 4 O at 1.52–1.56 Å.
By those neighbours, the Ca polyhedra share edges with one another and form isolated groups and chains; no two Sc share an anion; no two P share an anion. All the bonds between cations and anions together form a three-dimensional network.
Volume 13.51 Å³/atom. Energy +36.9 meV/atom above DFT's lowest, where the learned potential had +34.0 above its own lowest of these.
On the final k-mesh, 5×3×3, the largest force is 0.034 eV/Å.
The gap is 4.74 eV, and the smallest direct one 4.77 eV.
The valence top lies at Y, and is 98% O p. Its inverse masses along x, y and z are 0.57, 0.12 and 0.22 per electron mass.
The conduction bottom lies at Γ, and is 85% Sc d, 6% O p and 3% Ca d. Its inverse masses along x, y and z are 0.32, 0.24 and 0.10 per electron mass.
The relaxation and the bands in r²SCAN+rVV10 took 1627 s on 16 CPU cores (AMD EPYC).
In our DFT code, on that code's own k-mesh, r²SCAN without rVV10 gives a gap of 4.77 eV and the hybrid with 34.3% exact exchange 8.28 eV. That share is 1/ε∞, with ε∞ = 2.91 from r²SCAN's linear response for F1-1, since this one's own ε∞ wasn't calculated. Adding the shift gives 8.25 eV.

S9, an ordered state, has 50 atoms in the cell that was calculated.
Its relaxation, from the learned potential's structure, with the volume in Å³/atom, the pressure in GPa, the largest force in eV/Å and the energy in meV/atom above the last step's:
12.819 +0.57 0.287 +0.37
12.564 +2.08 0.274 +1.53
12.795 -0.09 0.048 +0.03
12.791 -0.15 0.124 +0.14
12.792 +0.04 0.015 0.00
Relaxed:
P1; a 6.426, b 6.548, c 15.538, α 87.6, β 85.4, γ 79.0
Ca 0.316 0.769 0.600
Ca 0.016 0.663 0.871
Ca 0.917 0.520 0.675
Ca 0.890 0.359 0.093
Ca 0.518 0.029 0.396
Ca 0.492 0.108 0.183
Sc 0.900 0.159 0.524
Sc 0.412 0.098 0.802
Sc 0.423 0.783 0.992
Sc 0.944 0.692 0.261
P 0.371 0.218 0.582
P 0.531 0.582 0.792
P 0.942 0.030 0.742
P 0.306 0.301 0.994
P 0.890 0.844 0.047
P 0.002 0.169 0.302
P 0.462 0.653 0.208
P 0.827 0.689 0.487
O 0.554 0.650 0.697
O 0.738 0.012 0.797
O 0.387 0.418 0.803
O 0.090 0.125 0.794
O 0.095 0.853 0.990
O 0.234 0.109 0.525
O 0.413 0.106 0.941
O 0.876 0.473 0.530
O 0.757 0.510 0.818
O 0.896 0.166 0.660
O 0.411 0.770 0.848
O 0.052 0.804 0.720
O 0.260 0.436 0.605
O 0.090 0.393 0.961
O 0.416 0.078 0.662
O 0.940 0.829 0.538
O 0.958 0.377 0.253
O 0.260 0.643 0.263
O 0.906 0.017 0.252
O 0.600 0.770 0.260
O 0.573 0.217 0.521
O 0.752 0.745 0.989
O 0.901 0.698 0.392
O 0.259 0.226 0.087
O 0.244 0.106 0.309
O 0.418 0.793 0.125
O 0.880 0.176 0.393
O 0.576 0.436 0.183
O 0.774 0.057 0.076
O 0.585 0.769 0.495
O 0.941 0.693 0.125
O 0.449 0.465 0.991
Ca has 5 to 7 O at 2.21–2.68 Å (uncounted ones from 2.73); Sc has 6 O at 2.00–2.25 Å; P has 4 O at 1.51–1.58 Å.
By those neighbours, the Ca polyhedra share corners and edges with one another and form sheets; the Sc polyhedra share edges with one another and form isolated groups; no two P share an anion. All the bonds between cations and anions together form a three-dimensional network.

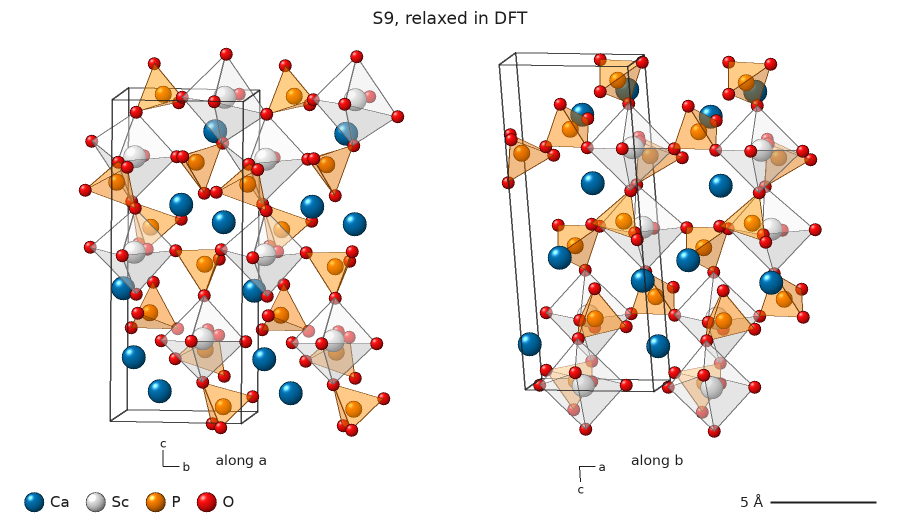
S9, relaxed in DFT, seen along a (left) and along b (right), with its conventional cell outlined. Polyhedra are drawn round Sc and P, and the bonds of Ca are left out.

Volume 12.79 Å³/atom. Energy +5.2 meV/atom above DFT's lowest, where the learned potential had +4.6 above its own lowest of these.
On the final k-mesh, 4×4×2, the largest force is 0.022 eV/Å.
The gap is 5.17 eV, and the smallest direct one 5.19 eV.
The valence top lies at k = (0.500, 0.000, 0.000) in the calculated cell's axes, and is 98% O p. Its inverse masses along x, y and z are 0.20, 0.26 and 0.00 per electron mass.
The conduction bottom lies at k = (0.500, 0.500, 0.500) in the calculated cell's axes, and is 83% Sc d, 6% O p and 6% Ca d. Its inverse masses along x, y and z are 0.20, 0.27 and 0.11 per electron mass.
The relaxation and the bands in r²SCAN+rVV10 took 5361 s on 16 CPU cores (Intel(R) Xeon(R) Processor @ 2.80GHz).
In our DFT code, on that code's own k-mesh, r²SCAN without rVV10 gives a gap of 5.24 eV and the hybrid with 34.3% exact exchange 8.81 eV. That share is 1/ε∞, with ε∞ = 2.91 from r²SCAN's linear response for F1-1, since this one's own ε∞ wasn't calculated. Adding the shift gives 8.75 eV.
The density of states per eV and atom, smeared by 0.1 eV, against the energy in eV from the valence top. An orbital's share counts only what lies in the atoms' spheres. Energies with no states are left out. Columns: total, O s, O p, P s, P p, Ca d, Sc d.
-8.0: 0.07 0.01 0.03 0.01 0.00 0.00 0.00
-7.8: 0.26 0.04 0.11 0.04 0.00 0.00 0.00
-7.6: 0.44 0.07 0.19 0.06 0.00 0.00 0.01
-7.4: 0.42 0.07 0.18 0.06 0.00 0.00 0.00
-7.2: 0.26 0.05 0.11 0.04 0.00 0.00 0.00
-7.0: 0.12 0.02 0.05 0.02 0.00 0.00 0.00
-6.8: 0.01 0.00 0.01 0.00 0.00 0.00 0.00
-6.0: 0.03 0.00 0.02 0.00 0.00 0.00 0.00
-5.8: 0.17 0.01 0.09 0.00 0.01 0.00 0.00
-5.6: 0.50 0.02 0.27 0.00 0.04 0.00 0.01
-5.4: 0.70 0.03 0.38 0.00 0.06 0.00 0.01
-5.2: 0.90 0.04 0.49 0.00 0.08 0.01 0.01
-5.0: 0.91 0.04 0.50 0.00 0.08 0.01 0.01
-4.8: 0.72 0.03 0.40 0.00 0.06 0.00 0.01
-4.6: 0.58 0.03 0.33 0.00 0.05 0.00 0.00
-4.4: 0.27 0.01 0.15 0.00 0.02 0.00 0.00
-4.2: 0.03 0.00 0.02 0.00 0.00 0.00 0.00
-3.8: 0.01 0.00 0.00 0.00 0.00 0.00 0.00
-3.6: 0.10 0.00 0.06 0.00 0.00 0.00 0.00
-3.4: 0.33 0.00 0.20 0.00 0.00 0.00 0.00
-3.2: 0.62 0.00 0.38 0.00 0.00 0.00 0.01
-3.0: 0.90 0.00 0.56 0.00 0.00 0.01 0.01
-2.8: 1.02 0.00 0.64 0.00 0.00 0.01 0.01
-2.6: 0.90 0.00 0.58 0.00 0.00 0.01 0.01
-2.4: 0.78 0.00 0.51 0.00 0.00 0.01 0.01
-2.2: 0.76 0.00 0.51 0.00 0.00 0.01 0.01
-2.0: 0.84 0.00 0.58 0.00 0.00 0.01 0.01
-1.8: 0.78 0.00 0.54 0.00 0.00 0.01 0.01
-1.6: 0.61 0.00 0.43 0.00 0.00 0.00 0.00
-1.4: 0.35 0.00 0.25 0.00 0.00 0.00 0.00
-1.2: 0.38 0.00 0.27 0.00 0.00 0.00 0.00
-1.0: 0.68 0.00 0.49 0.00 0.00 0.01 0.01
-0.8: 0.91 0.00 0.67 0.00 0.00 0.01 0.01
-0.6: 0.96 0.00 0.71 0.00 0.00 0.01 0.01
-0.4: 0.93 0.00 0.70 0.00 0.00 0.01 0.01
-0.2: 0.69 0.00 0.53 0.00 0.00 0.00 0.00
0.0: 0.24 0.00 0.19 0.00 0.00 0.00 0.00
0.2: 0.01 0.00 0.01 0.00 0.00 0.00 0.00
5.0: 0.02 0.00 0.00 0.00 0.00 0.00 0.01
5.2: 0.38 0.00 0.02 0.00 0.00 0.01 0.25
5.4: 0.82 0.00 0.04 0.00 0.00 0.01 0.56
5.6: 0.52 0.00 0.03 0.00 0.00 0.00 0.36
5.8: 0.18 0.00 0.01 0.00 0.00 0.00 0.12
6.0: 0.40 0.00 0.02 0.00 0.00 0.01 0.25
6.2: 0.19 0.00 0.01 0.00 0.00 0.02 0.09
6.4: 0.12 0.00 0.01 0.00 0.00 0.03 0.02
6.6: 0.16 0.00 0.01 0.00 0.00 0.05 0.03
6.8: 0.21 0.01 0.01 0.00 0.00 0.05 0.07
7.0: 0.39 0.01 0.02 0.00 0.00 0.11 0.11
7.2: 0.51 0.02 0.03 0.00 0.01 0.12 0.19
7.4: 0.53 0.02 0.03 0.00 0.01 0.15 0.17
7.6: 0.54 0.02 0.03 0.00 0.01 0.19 0.14
7.8: 0.59 0.02 0.03 0.00 0.01 0.23 0.12
8.0: 0.65 0.02 0.04 0.00 0.01 0.28 0.11
8.2: 0.71 0.01 0.04 0.00 0.01 0.34 0.09
8.4: 0.61 0.01 0.04 0.00 0.00 0.31 0.05
8.6: 0.59 0.02 0.04 0.00 0.01 0.31 0.04
8.8: 0.55 0.02 0.04 0.00 0.01 0.29 0.02
9.0: 0.55 0.02 0.04 0.00 0.01 0.30 0.02
9.2: 0.45 0.02 0.03 0.00 0.01 0.23 0.01
9.4: 0.37 0.02 0.03 0.00 0.01 0.17 0.01
9.6: 0.31 0.01 0.03 0.00 0.00 0.14 0.01

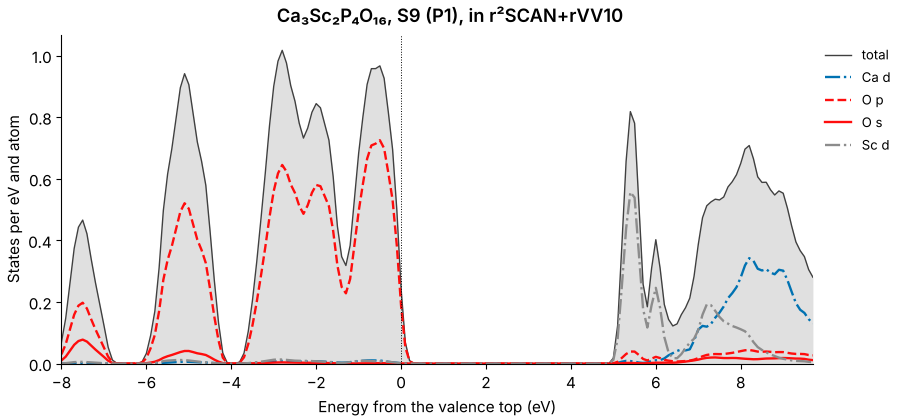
Density of states of S9, smeared by 0.1 eV. The gap on the k-mesh is 5.17 eV. The valence top has most weight on O p, and the conduction bottom on Sc d. No bands along a path were calculated for this cell of 50 atoms.
